# The electronic structure of Rb3SrCaCdCl9, state by state (part 2 of 2)

The nominal charges in Rb3SrCaCdCl9 are Rb +1, Sr +2, Ca +2, Cd +2 and Cl -1. A search with a learned interatomic potential found its low states, of which a few were chosen to stand for the rest. The states were relaxed in DFT (VASP 6.6.1, r²SCAN+rVV10, PAW, a cutoff of 600 eV, no spin-orbit coupling and no U), keeping their symmetry. They were picked by the potential's energies, as the lowest states of the close polymorphs and of some unlike ones, with samples of the orderings, so some low states are left out. The relaxations used a coarser k-mesh than the final energies and bands. A structure is given by its space group, its conventional cell in Å and degrees, and one atom of each site, with its Wyckoff position and fractional coordinates. Wave vectors and meshes refer to the primitive cell that was calculated, which isn't always the one printed. An atom's neighbours are those within 1.2 times the distance of its nearest, with each distance scaled by the two atoms' covalent radii, and any within the sum of those radii.

F2-371, an ordering of polymorph F2, has 60 atoms in the cell that was calculated.
Its relaxation, from the learned potential's structure, with the volume in Å³/atom, the pressure in GPa, the largest force in eV/Å and the energy in meV/atom above the last step's:
28.481 +0.42 0.105 +0.61
28.928 +0.02 0.097 +0.63
28.677 +0.05 0.013 0.00
Relaxed:
P1; a 7.079, b 13.199, c 18.904, α 92.2, β 97.2, γ 100.3
Rb 0.965 0.287 0.957
Rb 0.371 0.375 0.371
Rb 0.636 0.632 0.626
Rb 0.036 0.709 0.042
Rb 0.799 0.455 0.794
Rb 0.700 0.040 0.713
Rb 0.463 0.794 0.460
Rb 0.869 0.881 0.876
Rb 0.131 0.127 0.121
Rb 0.541 0.203 0.547
Rb 0.295 0.961 0.288
Rb 0.195 0.538 0.207
Sr 0.417 0.582 0.916
Sr 0.094 0.415 0.590
Sr 0.916 0.081 0.415
Sr 0.913 0.585 0.416
Ca 0.587 0.410 0.084
Ca 0.582 0.923 0.082
Ca 0.246 0.759 0.751
Ca 0.742 0.749 0.244
Cd 0.415 0.085 0.917
Cd 0.254 0.241 0.753
Cd 0.747 0.248 0.248
Cd 0.086 0.921 0.587
Cl 0.436 0.931 0.829
Cl 0.397 0.237 0.006
Cl 0.275 0.557 0.494
Cl 0.272 0.500 0.042
Cl 0.741 0.486 0.965
Cl 0.731 0.442 0.510
Cl 0.616 0.767 0.991
Cl 0.054 0.580 0.683
Cl 0.442 0.375 0.670
Cl 0.447 0.338 0.204
Cl 0.894 0.319 0.131
Cl 0.917 0.269 0.682
Cl 0.770 0.591 0.154
Cl 0.224 0.395 0.839
Cl 0.583 0.215 0.829
Cl 0.094 0.681 0.870
Cl 0.560 0.666 0.790
Cl 0.085 0.112 0.841
Cl 0.932 0.416 0.319
Cl 0.899 0.752 0.514
Cl 0.750 0.057 0.991
Cl 0.781 0.006 0.545
Cl 0.239 0.986 0.470
Cl 0.242 0.952 0.004
Cl 0.132 0.262 0.488
Cl 0.562 0.078 0.177
Cl 0.921 0.890 0.158
Cl 0.939 0.849 0.703
Cl 0.385 0.830 0.629
Cl 0.404 0.782 0.168
Cl 0.270 0.091 0.659
Cl 0.709 0.899 0.339
Cl 0.089 0.726 0.320
Cl 0.595 0.180 0.365
Cl 0.052 0.160 0.287
Cl 0.560 0.615 0.334
Rb has 8 Cl at 3.20–3.59 Å; Sr has 6 Cl at 2.81–2.90 Å; Ca has 6 Cl at 2.68–2.77 Å; Cd has 6 Cl at 2.60–2.71 Å.
By those neighbours, the Rb polyhedra share edges and faces with one another and form sheets; the Sr polyhedra share corners and edges with one another and form isolated groups; the Ca polyhedra share corners and edges with one another and form isolated groups; the Cd polyhedra share corners and edges with one another and form isolated groups. All the bonds between cations and anions together form a three-dimensional network.

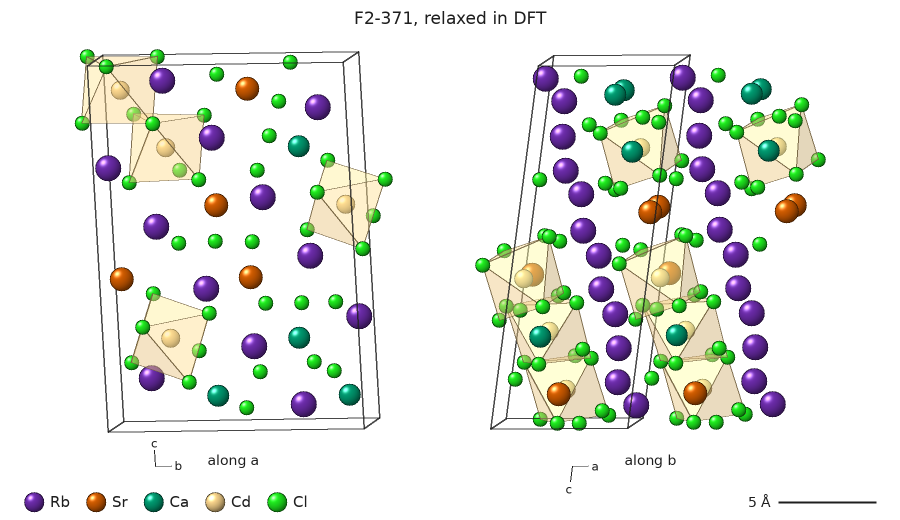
F2-371, relaxed in DFT, seen along a (left) and along b (right), with its conventional cell outlined. Polyhedra are drawn round Cd, and the bonds of Rb, Sr and Ca are left out.

Volume 28.68 Å³/atom. Energy +0.7 meV/atom above DFT's lowest, where the learned potential had +0.9 above its own lowest of these.
On the final k-mesh, 4×2×2, the largest force is 0.012 eV/Å.
The gap is 4.82 eV, and the smallest direct one 4.83 eV.
The valence top lies at k = (0.000, 0.500, 0.000) in the calculated cell's axes, and is 92% Cl p and 7% Cd d. Its inverse masses along x, y and z are -0.07, 0.08 and 0.23 per electron mass.
The conduction bottom lies at k = (0.000, 0.000, 0.000) in the calculated cell's axes, and is 60% Cd s, 14% Cl s, 13% Cl p and 6% Rb s. Its inverse masses along x, y and z are 1.25, 1.24 and 1.18 per electron mass.
The relaxation and the bands in r²SCAN+rVV10 took 80.1 CPU core-hours.
In our DFT code, on that code's own k-mesh, r²SCAN without rVV10 gives a gap of 4.86 eV and the hybrid with 36.8% exact exchange 7.69 eV. That share is 1/ε∞, with ε∞ = 2.71 from r²SCAN's linear response for F2-1. Adding the shift gives 7.64 eV.
The density of states per eV and atom, smeared by 0.1 eV, against the energy in eV from the valence top. An orbital's share counts only what lies in the atoms' spheres. Energies with no states are left out. Columns: total, Cl p, Rb p, Cd s, Cd d.
-8.0: 0.40 0.00 0.37 0.00 0.00
-6.4: 0.16 0.00 0.00 0.00 0.14
-6.2: 1.09 0.02 0.00 0.00 0.99
-6.0: 1.92 0.01 0.00 0.00 1.80
-5.8: 0.19 0.00 0.00 0.00 0.18
-3.2: 0.11 0.03 0.00 0.02 0.00
-3.0: 0.27 0.07 0.00 0.04 0.00
-2.8: 0.21 0.05 0.00 0.03 0.00
-2.6: 0.07 0.02 0.00 0.01 0.00
-2.2: 0.08 0.03 0.00 0.00 0.00
-2.0: 0.58 0.19 0.00 0.00 0.00
-1.8: 0.99 0.33 0.01 0.00 0.00
-1.6: 1.16 0.39 0.01 0.00 0.01
-1.4: 1.47 0.50 0.01 0.00 0.01
-1.2: 1.71 0.61 0.02 0.00 0.01
-1.0: 1.84 0.67 0.02 0.00 0.01
-0.8: 1.94 0.74 0.02 0.00 0.01
-0.6: 2.04 0.80 0.02 0.00 0.01
-0.4: 2.15 0.87 0.01 0.00 0.02
-0.2: 2.38 0.98 0.01 0.00 0.05
0.0: 0.95 0.39 0.00 0.00 0.03
0.2: 0.03 0.01 0.00 0.00 0.00
4.8: 0.02 0.00 0.00 0.01 0.00
5.0: 0.09 0.01 0.00 0.03 0.00
5.2: 0.11 0.01 0.00 0.04 0.00
5.4: 0.20 0.02 0.00 0.08 0.00
5.6: 0.11 0.01 0.00 0.04 0.00
5.8: 0.12 0.02 0.00 0.05 0.00
6.0: 0.02 0.00 0.00 0.01 0.00

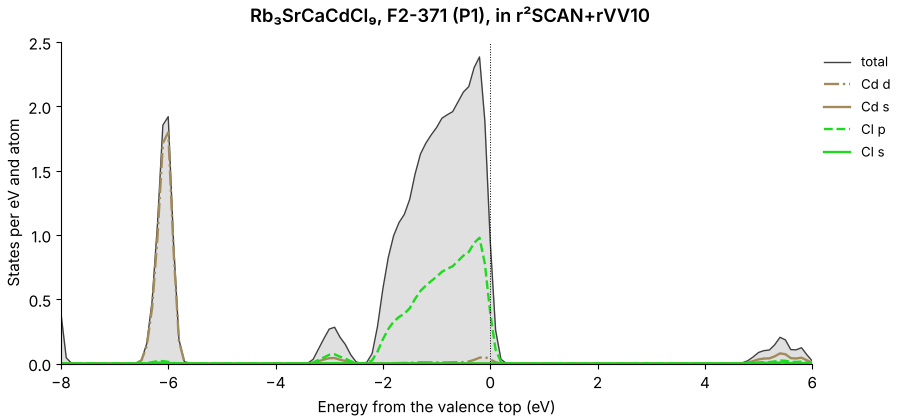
Density of states of F2-371, smeared by 0.1 eV. The gap on the k-mesh is 4.82 eV. The valence top has most weight on Cl p, and the conduction bottom on Cd s. No bands along a path were calculated for this cell of 60 atoms.

F3-1, one ordering of polymorph F3, has 60 atoms in the cell that was calculated.
Its relaxation, from the learned potential's structure, with the volume in Å³/atom, the pressure in GPa, the largest force in eV/Å and the energy in meV/atom above the last step's:
29.554 +0.36 0.082 +0.48
30.149 -0.20 0.083 +0.48
29.849 +0.05 0.006 0.00
Relaxed:
Cc; a 38.931, b 7.561, c 12.847, α 90.0, β 108.7, γ 90.0
Rb 4a 0.869 0.301 0.621
Rb 4a 0.632 0.810 0.874
Rb 4a 0.703 0.312 0.798
Rb 4a 0.962 0.690 0.545
Rb 4a 0.541 0.698 0.455
Rb 4a 0.790 0.207 0.209
Sr 4a 0.917 0.230 0.334
Sr 4a 0.583 0.251 0.661
Ca 4a 0.830 0.749 0.415
Ca 4a 0.748 0.247 0.505
Cd 4a 0.501 0.249 0.249
Cd 4a 0.668 0.751 0.586
Cl 4a 0.617 0.759 0.393
Cl 4a 0.625 0.561 0.660
Cl 4a 0.642 0.040 0.645
Cl 4a 0.973 0.468 0.320
Cl 4a 0.945 0.258 0.568
Cl 4a 0.966 0.950 0.347
Cl 4a 0.865 0.963 0.319
Cl 4a 0.861 0.468 0.346
Cl 4a 0.887 0.737 0.603
Cl 4a 0.789 0.533 0.499
Cl 4a 0.775 0.760 0.224
Cl 4a 0.802 0.038 0.487
Cl 4a 0.710 0.946 0.508
Cl 4a 0.694 0.462 0.525
Cl 4a 0.717 0.743 0.783
Cl 4a 0.557 0.257 0.429
Cl 4a 0.525 0.466 0.678
Cl 4a 0.539 0.950 0.661
Rb has 7 or 8 Cl at 3.26–3.88 Å (uncounted ones from 3.92); Sr has 6 Cl at 2.82–2.88 Å; Ca has 6 Cl at 2.67–2.73 Å; Cd has 6 Cl at 2.59–2.66 Å.
By those neighbours, the Rb polyhedra share corners, edges and faces with one another and form a three-dimensional network; no two Sr share an anion; the Ca polyhedra share corners with one another and form sheets; no two Cd share an anion. All the bonds between cations and anions together form a three-dimensional network.

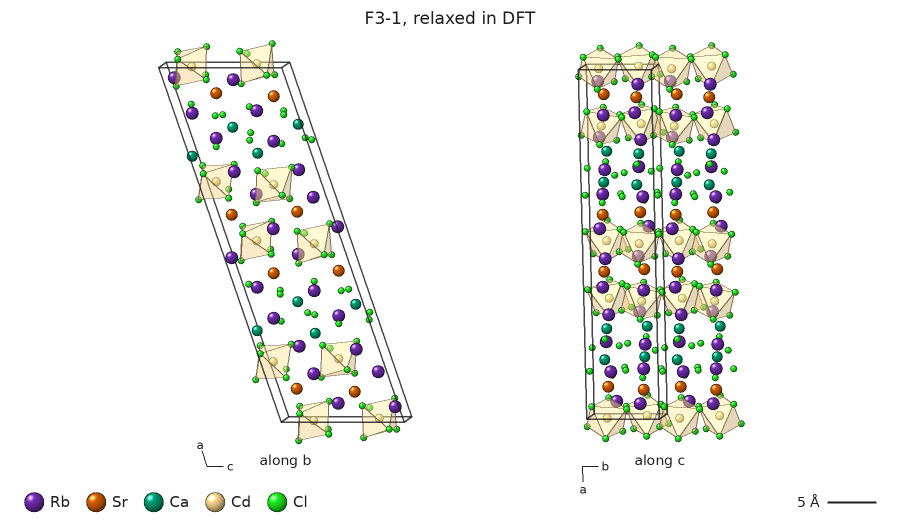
F3-1, relaxed in DFT, seen along b (left) and along c (right), with its conventional cell outlined. Polyhedra are drawn round Cd, and the bonds of Rb, Sr and Ca are left out.

Volume 29.85 Å³/atom. Energy +3.5 meV/atom above DFT's lowest, where the learned potential had +2.5 above its own lowest of these.
On the final k-mesh, 3×2×2, the largest force is 0.007 eV/Å.
The gap is 5.14 eV, and direct to within 0.005 eV.
The valence top lies at k = (0.000, 0.500, 0.500) in the calculated cell's axes, and is 93% Cl p and 5% Cd d, 2-fold degenerate or nearly so. Its inverse masses along x, y and z, as a mean over those bands, are 0.06, 0.35 and 0.11 per electron mass.
The conduction bottom lies at k = (0.000, 0.000, 0.000) in the calculated cell's axes, and is 54% Cd s, 17% Cl s, 12% Cl p, 7% Sr s and 6% Rb s. Its inverse masses along x, y and z are 1.13, 1.68 and 1.57 per electron mass.
The relaxation and the bands in r²SCAN+rVV10 took 180.8 CPU core-hours.
In our DFT code, on that code's own k-mesh, r²SCAN without rVV10 gives a gap of 5.19 eV and the hybrid with 36.8% exact exchange 7.99 eV. That share is 1/ε∞, with ε∞ = 2.71 from r²SCAN's linear response for F2-1, since this one's own ε∞ wasn't calculated. Adding the shift gives 7.93 eV.
The density of states per eV and atom, smeared by 0.1 eV, against the energy in eV from the valence top. An orbital's share counts only what lies in the atoms' spheres. Energies with no states are left out. Columns: total, Cl p, Rb p, Cd s, Cd d.
-8.0: 0.48 0.00 0.45 0.00 0.00
-6.4: 0.08 0.00 0.00 0.00 0.07
-6.2: 1.04 0.02 0.00 0.00 0.93
-6.0: 1.78 0.02 0.00 0.00 1.65
-5.8: 0.43 0.00 0.00 0.00 0.41
-3.4: 0.02 0.00 0.00 0.00 0.00
-3.2: 0.21 0.06 0.00 0.03 0.00
-3.0: 0.38 0.10 0.00 0.06 0.00
-2.8: 0.06 0.01 0.00 0.01 0.00
-2.4: 0.01 0.00 0.00 0.00 0.00
-2.2: 0.22 0.07 0.00 0.00 0.00
-2.0: 0.63 0.21 0.00 0.00 0.00
-1.8: 0.99 0.33 0.00 0.00 0.00
-1.6: 0.79 0.27 0.00 0.00 0.00
-1.4: 1.26 0.43 0.01 0.00 0.01
-1.2: 1.65 0.58 0.01 0.00 0.01
-1.0: 1.43 0.51 0.02 0.00 0.02
-0.8: 1.67 0.62 0.01 0.00 0.01
-0.6: 2.14 0.82 0.01 0.00 0.02
-0.4: 2.71 1.08 0.01 0.00 0.03
-0.2: 2.68 1.10 0.01 0.00 0.04
0.0: 1.10 0.46 0.00 0.00 0.03
0.2: 0.05 0.02 0.00 0.00 0.00
5.0: 0.01 0.00 0.00 0.00 0.00
5.2: 0.03 0.00 0.00 0.01 0.00
5.4: 0.22 0.02 0.00 0.09 0.00
5.6: 0.33 0.04 0.00 0.13 0.00
5.8: 0.08 0.01 0.00 0.03 0.00

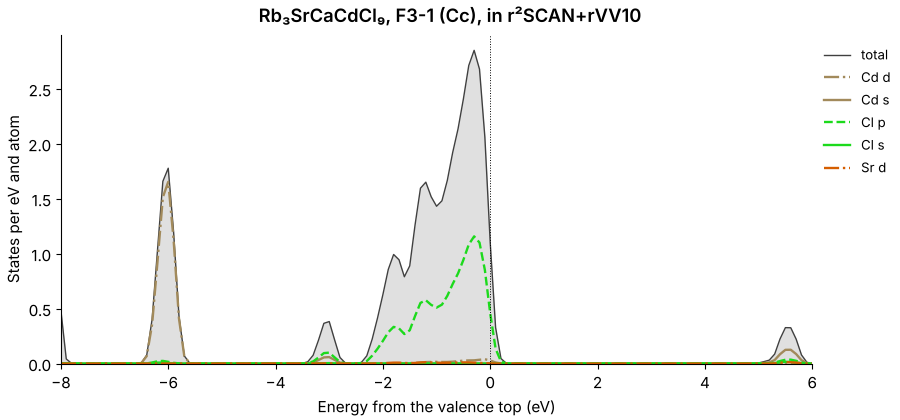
Density of states of F3-1, smeared by 0.1 eV. The gap on the k-mesh is 5.14 eV. The valence top has most weight on Cl p, and the conduction bottom on Cd s. No bands along a path were calculated for this cell of 60 atoms.

F3-145, an ordering of polymorph F3, has 60 atoms in the cell that was calculated.
Relaxed:
P1; a 7.564, b 12.881, c 19.850, α 108.8, β 101.0, γ 90.1
Rb 0.432 0.376 0.255
Rb 0.179 0.136 0.750
Rb 0.605 0.211 0.597
Rb 0.733 0.449 0.070
Rb 0.160 0.532 0.921
Rb 0.398 0.798 0.412
Rb 0.822 0.878 0.260
Rb 0.569 0.624 0.749
Rb 0.993 0.705 0.589
Rb 0.339 0.961 0.078
Rb 0.762 0.044 0.921
Rb 0.008 0.285 0.414
Sr 0.499 0.494 0.498
Sr 0.315 0.664 0.169
Sr 0.853 0.170 0.169
Sr 0.585 0.920 0.669
Ca 0.999 0.000 0.499
Ca 0.167 0.833 0.837
Ca 0.746 0.747 0.998
Ca 0.086 0.417 0.673
Cd 0.915 0.586 0.337
Cd 0.420 0.082 0.337
Cd 0.670 0.336 0.837
Cd 0.251 0.246 0.994
Cl 0.156 0.612 0.780
Cl 0.912 0.338 0.756
Cl 0.407 0.352 0.730
Cl 0.494 0.681 0.058
Cl 0.312 0.431 0.102
Cl 0.991 0.652 0.069
Cl 0.080 0.677 0.266
Cl 0.605 0.650 0.281
Cl 0.851 0.402 0.225
Cl 0.761 0.494 0.412
Cl 0.976 0.776 0.445
Cl 0.222 0.512 0.384
Cl 0.247 0.499 0.589
Cl 0.771 0.486 0.617
Cl 0.017 0.223 0.562
Cl 0.698 0.547 0.891
Cl 0.937 0.314 0.939
Cl 0.423 0.327 0.917
Cl 0.626 0.125 0.781
Cl 0.308 0.847 0.724
Cl 0.835 0.832 0.758
Cl 0.079 0.163 0.069
Cl 0.793 0.938 0.110
Cl 0.556 0.181 0.057
Cl 0.666 0.152 0.278
Cl 0.182 0.174 0.266
Cl 0.372 0.898 0.229
Cl 0.155 0.015 0.389
Cl 0.464 0.263 0.446
Cl 0.668 0.002 0.415
Cl 0.865 0.990 0.613
Cl 0.332 0.003 0.578
Cl 0.552 0.724 0.552
Cl 0.190 0.057 0.890
Cl 0.501 0.833 0.916
Cl 0.014 0.818 0.946
Rb has 7 or 8 Cl at 3.24–3.86 Å; Sr has 6 Cl at 2.80–2.88 Å; Ca has 6 Cl at 2.66–2.74 Å; Cd has 6 Cl at 2.57–2.69 Å.
By those neighbours, the Rb polyhedra share corners and edges with one another and form a three-dimensional network; the Sr polyhedra share corners with one another and form isolated groups; the Ca polyhedra share corners with one another and form chains; the Cd polyhedra share corners with one another and form isolated groups and chains. All the bonds between cations and anions together form a three-dimensional network.
Volume 29.89 Å³/atom. Energy +5.4 meV/atom above DFT's lowest, where the learned potential had +4.3 above its own lowest of these.
On the final k-mesh, 3×2×2, the largest force is 0.014 eV/Å.
The gap is 4.67 eV, and direct to within 0.005 eV.
The valence top lies at k = (0.000, 0.000, 0.500) in the calculated cell's axes, and is 82% Cl p and 15% Cd d. Its inverse masses along x, y and z are 0.63, 0.03 and 0.02 per electron mass.
The conduction bottom lies at k = (0.000, 0.000, 0.000) in the calculated cell's axes, and is 64% Cd s, 14% Cl p and 11% Cl s. Its inverse masses along x, y and z are 1.89, 0.60 and 0.43 per electron mass.
The relaxation and the bands in r²SCAN+rVV10 took 109.08 CPU core-hours.
In our DFT code, on that code's own k-mesh, r²SCAN without rVV10 gives a gap of 4.71 eV and the hybrid with 36.8% exact exchange 7.55 eV. That share is 1/ε∞, with ε∞ = 2.71 from r²SCAN's linear response for F2-1, since this one's own ε∞ wasn't calculated. Adding the shift gives 7.51 eV.

F3-23, an ordering of polymorph F3, has 60 atoms in the cell that was calculated.
Relaxed:
P1; a 7.557, b 12.850, c 19.859, α 71.5, β 79.1, γ 90.0
Rb 0.560 0.616 0.272
Rb 0.826 0.871 0.734
Rb 0.398 0.793 0.588
Rb 0.261 0.541 0.085
Rb 0.842 0.448 0.917
Rb 0.587 0.214 0.418
Rb 0.169 0.125 0.265
Rb 0.443 0.382 0.730
Rb 0.012 0.305 0.587
Rb 0.653 0.046 0.082
Rb 0.244 0.959 0.916
Rb 0.993 0.701 0.418
Sr 0.685 0.338 0.168
Sr 0.333 0.656 0.834
Sr 0.146 0.836 0.167
Sr 0.834 0.163 0.834
Ca 0.576 0.914 0.341
Ca 0.997 0.003 0.502
Ca 0.750 0.749 0.999
Ca 0.419 0.086 0.664
Cd 0.082 0.415 0.342
Cd 0.501 0.502 0.502
Cd 0.251 0.249 0.001
Cd 0.918 0.587 0.661
Cl 0.857 0.396 0.763
Cl 0.073 0.660 0.746
Cl 0.606 0.648 0.715
Cl 0.500 0.323 0.057
Cl 0.681 0.569 0.118
Cl 0.011 0.348 0.067
Cl 0.909 0.330 0.269
Cl 0.387 0.349 0.280
Cl 0.143 0.602 0.237
Cl 0.255 0.491 0.423
Cl 0.020 0.225 0.445
Cl 0.768 0.480 0.400
Cl 0.751 0.512 0.578
Cl 0.232 0.526 0.604
Cl 0.978 0.781 0.562
Cl 0.298 0.423 0.885
Cl 0.064 0.670 0.951
Cl 0.583 0.650 0.925
Cl 0.381 0.889 0.769
Cl 0.692 0.150 0.715
Cl 0.187 0.166 0.753
Cl 0.927 0.856 0.064
Cl 0.203 0.071 0.114
Cl 0.436 0.822 0.056
Cl 0.321 0.850 0.280
Cl 0.820 0.821 0.267
Cl 0.623 0.106 0.231
Cl 0.844 0.981 0.394
Cl 0.528 0.714 0.446
Cl 0.330 0.998 0.424
Cl 0.150 0.026 0.610
Cl 0.660 0.007 0.577
Cl 0.460 0.291 0.563
Cl 0.823 0.931 0.881
Cl 0.495 0.159 0.928
Cl 0.990 0.175 0.952
Rb has 7 or 8 Cl at 3.24–3.84 Å (uncounted ones from 3.92); Sr has 6 Cl at 2.81–2.90 Å; Ca has 6 Cl at 2.66–2.73 Å; Cd has 6 Cl at 2.58–2.69 Å.
By those neighbours, the Rb polyhedra share corners, edges and faces with one another and form a three-dimensional network; no two Sr share an anion; the Ca polyhedra share corners with one another and form isolated groups and chains; the Cd polyhedra share corners with one another and form isolated groups and chains. All the bonds between cations and anions together form a three-dimensional network.
Volume 29.86 Å³/atom. Energy +4.3 meV/atom above DFT's lowest, where the learned potential had +3.4 above its own lowest of these.
On the final k-mesh, 3×2×2, the largest force is 0.032 eV/Å.
The gap is 4.31 eV, and direct to within 0.005 eV.
The valence top lies at k = (0.000, 0.500, 0.000) in the calculated cell's axes, and is 78% Cl p and 21% Cd d. Its inverse masses along x, y and z are 0.87, 0.02 and 0.04 per electron mass.
The conduction bottom lies at k = (0.000, 0.000, 0.000) in the calculated cell's axes, and is 67% Cd s, 14% Cl p and 11% Cl s. Its inverse masses along x, y and z are 2.05, 0.82 and 0.32 per electron mass.
The relaxation and the bands in r²SCAN+rVV10 took 18085 s on 60 CPU cores (Intel(R) Xeon(R) Processor).
In our DFT code, on that code's own k-mesh, r²SCAN without rVV10 gives a gap of 4.35 eV and the hybrid with 36.8% exact exchange 7.17 eV. That share is 1/ε∞, with ε∞ = 2.71 from r²SCAN's linear response for F2-1, since this one's own ε∞ wasn't calculated. Adding the shift gives 7.13 eV.

F3-820, an ordering of polymorph F3, has 60 atoms in the cell that was calculated.
Relaxed:
P1; a 7.543, b 12.993, c 19.747, α 109.0, β 100.7, γ 90.2
Rb 0.584 0.109 0.753
Rb 0.821 0.381 0.244
Rb 0.401 0.624 0.405
Rb 0.251 0.376 0.921
Rb 0.831 0.620 0.081
Rb 0.580 0.378 0.584
Rb 0.170 0.630 0.754
Rb 0.443 0.884 0.255
Rb 0.014 0.095 0.401
Rb 0.671 0.896 0.915
Rb 0.242 0.122 0.073
Rb 0.999 0.871 0.594
Sr 0.080 0.242 0.662
Sr 0.998 0.501 0.501
Sr 0.254 0.756 0.005
Sr 0.416 0.246 0.328
Ca 0.502 0.986 0.499
Ca 0.681 0.501 0.831
Ca 0.918 0.747 0.328
Ca 0.750 0.255 0.000
Cd 0.586 0.749 0.671
Cd 0.331 0.501 0.165
Cd 0.154 0.000 0.832
Cd 0.837 0.002 0.164
Cl 0.858 0.845 0.225
Cl 0.088 0.582 0.246
Cl 0.601 0.620 0.269
Cl 0.499 0.614 0.935
Cl 0.685 0.338 0.889
Cl 0.993 0.583 0.925
Cl 0.891 0.418 0.734
Cl 0.393 0.388 0.730
Cl 0.148 0.153 0.777
Cl 0.250 0.065 0.578
Cl 0.992 0.310 0.539
Cl 0.752 0.108 0.612
Cl 0.748 0.906 0.415
Cl 0.243 0.864 0.385
Cl 0.989 0.671 0.440
Cl 0.297 0.663 0.117
Cl 0.062 0.384 0.060
Cl 0.566 0.414 0.080
Cl 0.373 0.341 0.215
Cl 0.707 0.129 0.273
Cl 0.167 0.070 0.235
Cl 0.945 0.102 0.922
Cl 0.206 0.854 0.895
Cl 0.443 0.119 0.931
Cl 0.343 0.881 0.734
Cl 0.844 0.904 0.746
Cl 0.629 0.672 0.779
Cl 0.839 0.627 0.619
Cl 0.540 0.824 0.561
Cl 0.337 0.592 0.596
Cl 0.135 0.372 0.379
Cl 0.645 0.429 0.420
Cl 0.459 0.150 0.441
Cl 0.815 0.160 0.104
Cl 0.508 0.930 0.094
Cl 0.960 0.875 0.054
Rb has 7 or 8 Cl at 3.20–3.92 Å (uncounted ones from 3.88); Sr has 6 Cl at 2.81–2.86 Å; Ca has 6 Cl at 2.68–2.75 Å; Cd has 6 Cl at 2.56–2.72 Å.
By those neighbours, the Rb polyhedra share corners, edges and faces with one another and form a three-dimensional network; the Sr polyhedra share corners with one another and form isolated groups and chains; the Ca polyhedra share corners with one another and form isolated groups and chains; the Cd polyhedra share corners with one another and form isolated groups and chains. All the bonds between cations and anions together form a three-dimensional network.
Volume 29.90 Å³/atom. Energy +6.6 meV/atom above DFT's lowest, where the learned potential had +5.8 above its own lowest of these.
On the final k-mesh, 3×2×2, the largest force is 0.015 eV/Å.
The gap is 4.59 eV, and direct to within 0.005 eV.
The valence top lies at k = (0.000, 0.500, 0.000) in the calculated cell's axes, and is 83% Cl p and 15% Cd d. Its inverse masses along x, y and z are 1.02, 0.02 and 0.09 per electron mass.
The conduction bottom lies at k = (0.000, 0.000, 0.000) in the calculated cell's axes, and is 65% Cd s, 14% Cl p and 11% Cl s. Its inverse masses along x, y and z are 2.00, 0.58 and 0.42 per electron mass.
The relaxation and the bands in r²SCAN+rVV10 took 8173 s on 60 CPU cores (Intel(R) Xeon(R) Processor).
In our DFT code, on that code's own k-mesh, r²SCAN without rVV10 gives a gap of 4.63 eV and the hybrid with 36.8% exact exchange 7.47 eV. That share is 1/ε∞, with ε∞ = 2.71 from r²SCAN's linear response for F2-1, since this one's own ε∞ wasn't calculated. Adding the shift gives 7.43 eV.

F4-1, one ordering of polymorph F4, has 60 atoms in the cell that was calculated.
Relaxed:
P1; a 10.440, b 12.139, c 16.512, α 82.3, β 71.6, γ 64.6
Rb 0.830 0.006 0.332
Rb 0.982 0.004 0.999
Rb 0.682 0.004 0.664
Rb 0.906 0.501 0.671
Rb 0.255 0.501 0.001
Rb 0.081 0.501 0.335
Rb 0.332 0.007 0.332
Rb 0.494 0.004 0.003
Rb 0.165 0.004 0.662
Rb 0.415 0.501 0.668
Rb 0.749 0.500 0.003
Rb 0.580 0.502 0.335
Sr 0.288 0.753 0.167
Sr 0.209 0.245 0.834
Sr 0.952 0.758 0.834
Sr 0.623 0.754 0.501
Ca 0.543 0.248 0.164
Ca 0.371 0.259 0.497
Ca 0.035 0.259 0.170
Ca 0.874 0.248 0.503
Cd 0.124 0.752 0.500
Cd 0.788 0.752 0.168
Cd 0.702 0.259 0.834
Cd 0.457 0.747 0.834
Cl 0.827 0.015 0.833
Cl 0.997 0.999 0.501
Cl 0.162 0.011 0.169
Cl 0.449 0.746 0.993
Cl 0.714 0.755 0.787
Cl 0.049 0.754 0.121
Cl 0.131 0.754 0.341
Cl 0.864 0.749 0.547
Cl 0.111 0.754 0.659
Cl 0.420 0.495 0.166
Cl 0.077 0.502 0.835
Cl 0.251 0.508 0.497
Cl 0.143 0.252 0.458
Cl 0.919 0.256 0.878
Cl 0.520 0.253 0.331
Cl 0.563 0.250 0.997
Cl 0.221 0.256 0.661
Cl 0.268 0.256 0.210
Cl 0.329 0.989 0.838
Cl 0.496 0.012 0.499
Cl 0.663 0.999 0.167
Cl 0.798 0.756 0.009
Cl 0.195 0.747 0.880
Cl 0.528 0.752 0.214
Cl 0.779 0.753 0.326
Cl 0.382 0.757 0.454
Cl 0.466 0.750 0.675
Cl 0.909 0.508 0.169
Cl 0.581 0.501 0.833
Cl 0.750 0.495 0.503
Cl 0.600 0.254 0.542
Cl 0.490 0.252 0.789
Cl 0.890 0.255 0.336
Cl 0.187 0.256 0.006
Cl 0.850 0.250 0.671
Cl 0.813 0.250 0.125
Rb has 8 Cl at 3.31–3.95 Å; Sr has 6 Cl at 2.80–2.84 Å; Ca has 6 Cl at 2.67–2.72 Å; Cd has 6 Cl at 2.57–2.71 Å.
By those neighbours, the Rb polyhedra share corners and edges with one another and form a three-dimensional network; the Sr polyhedra share corners with one another and form isolated groups; the Ca polyhedra share corners with one another and form chains; the Cd polyhedra share corners with one another and form isolated groups. All the bonds between cations and anions together form a three-dimensional network.
Volume 29.89 Å³/atom. Energy +7.6 meV/atom above DFT's lowest, where the learned potential had +7.6 above its own lowest of these.
On the final k-mesh, 3×2×2, the largest force is 0.009 eV/Å.
The gap is 4.98 eV, and the smallest direct one 4.99 eV.
The valence top lies at k = (0.333, 0.500, 0.500) in the calculated cell's axes, and is 83% Cl p and 14% Cd d. Its inverse masses along x, y and z are 0.30, -0.20 and -0.06 per electron mass.
The conduction bottom lies at k = (0.000, 0.000, 0.000) in the calculated cell's axes, and is 59% Cd s, 14% Cl s, 12% Cl p, 5% Sr s and 4% Rb s. Its inverse masses along x, y and z are 1.81, 1.39 and 0.98 per electron mass.
The relaxation and the bands in r²SCAN+rVV10 took 70.33 CPU core-hours.
In our DFT code, on that code's own k-mesh, r²SCAN without rVV10 gives a gap of 5.03 eV and the hybrid with 36.8% exact exchange 7.85 eV. That share is 1/ε∞, with ε∞ = 2.71 from r²SCAN's linear response for F2-1, since this one's own ε∞ wasn't calculated. Adding the shift gives 7.80 eV.

F4-1518, an ordering of polymorph F4, has 60 atoms in the cell that was calculated.
Relaxed:
P1; a 10.495, b 12.033, c 16.583, α 82.0, β 72.1, γ 64.3
Rb 0.147 0.983 0.688
Rb 0.002 0.986 0.009
Rb 0.340 0.989 0.334
Rb 0.098 0.502 0.316
Rb 0.744 0.512 0.000
Rb 0.927 0.514 0.663
Rb 0.621 0.989 0.676
Rb 0.490 0.986 0.013
Rb 0.829 0.993 0.334
Rb 0.596 0.499 0.316
Rb 0.248 0.511 0.995
Rb 0.436 0.511 0.653
Sr 0.202 0.250 0.833
Sr 0.133 0.744 0.499
Sr 0.699 0.249 0.835
Sr 0.883 0.252 0.500
Ca 0.383 0.238 0.496
Ca 0.541 0.248 0.168
Ca 0.793 0.747 0.168
Ca 0.044 0.245 0.164
Cd 0.293 0.747 0.162
Cd 0.948 0.750 0.836
Cd 0.451 0.749 0.833
Cd 0.628 0.751 0.499
Cl 0.673 0.996 0.173
Cl 0.503 0.989 0.483
Cl 0.338 0.987 0.846
Cl 0.198 0.249 0.004
Cl 0.275 0.239 0.208
Cl 0.927 0.241 0.893
Cl 0.240 0.219 0.660
Cl 0.162 0.259 0.440
Cl 0.528 0.254 0.332
Cl 0.061 0.511 0.847
Cl 0.418 0.502 0.166
Cl 0.256 0.486 0.509
Cl 0.840 0.771 0.535
Cl 0.065 0.738 0.134
Cl 0.092 0.729 0.677
Cl 0.824 0.760 0.999
Cl 0.163 0.751 0.323
Cl 0.718 0.738 0.806
Cl 0.165 0.991 0.161
Cl 0.050 0.996 0.504
Cl 0.818 0.987 0.824
Cl 0.546 0.244 0.006
Cl 0.809 0.253 0.124
Cl 0.476 0.262 0.771
Cl 0.875 0.260 0.671
Cl 0.614 0.228 0.541
Cl 0.896 0.245 0.328
Cl 0.557 0.513 0.832
Cl 0.916 0.498 0.163
Cl 0.757 0.513 0.513
Cl 0.425 0.721 0.460
Cl 0.521 0.754 0.192
Cl 0.484 0.768 0.667
Cl 0.418 0.741 0.000
Cl 0.770 0.736 0.335
Cl 0.179 0.764 0.864
Rb has 6 to 9 Cl at 3.27–3.97 Å (uncounted ones from 3.97); Sr has 6 Cl at 2.78–2.86 Å; Ca has 6 Cl at 2.66–2.75 Å; Cd has 6 Cl at 2.57–2.71 Å.
By those neighbours, the Rb polyhedra share corners, edges and faces with one another and form a three-dimensional network; the Sr polyhedra share corners with one another and form chains; the Ca polyhedra share corners with one another and form sheets; the Cd polyhedra share corners with one another and form chains. All the bonds between cations and anions together form a three-dimensional network.
Volume 29.94 Å³/atom. Energy +9.4 meV/atom above DFT's lowest, where the learned potential had +9.4 above its own lowest of these.
On the final k-mesh, 3×2×2, the largest force is 0.006 eV/Å.
The gap is 4.43 eV, and direct.
The valence top lies at k = (0.000, 0.000, 0.000) in the calculated cell's axes, and is 97% Cl p. Its inverse masses along x, y and z are 0.38, 0.01 and 0.92 per electron mass.
The conduction bottom lies at k = (0.000, 0.000, 0.000) in the calculated cell's axes, and is 64% Cd s, 13% Cl p, 12% Cl s and 3% Sr d. Its inverse masses along x, y and z are 1.74, 1.61 and 1.11 per electron mass.
The relaxation and the bands in r²SCAN+rVV10 took 245.97 CPU core-hours.
In our DFT code, on that code's own k-mesh, r²SCAN without rVV10 gives a gap of 4.47 eV and the hybrid with 36.8% exact exchange 7.31 eV. That share is 1/ε∞, with ε∞ = 2.71 from r²SCAN's linear response for F2-1, since this one's own ε∞ wasn't calculated. Adding the shift gives 7.28 eV.

F4-294, an ordering of polymorph F4, has 60 atoms in the cell that was calculated.
Relaxed:
P1; a 10.451, b 12.120, c 16.546, α 82.1, β 71.6, γ 64.5
Rb 0.828 0.007 0.337
Rb 0.009 0.998 0.999
Rb 0.626 0.000 0.668
Rb 0.913 0.506 0.669
Rb 0.250 0.508 0.998
Rb 0.081 0.502 0.333
Rb 0.341 0.003 0.337
Rb 0.502 0.995 0.999
Rb 0.164 0.999 0.668
Rb 0.419 0.509 0.664
Rb 0.733 0.507 0.004
Rb 0.575 0.502 0.330
Sr 0.124 0.754 0.496
Sr 0.784 0.759 0.172
Sr 0.703 0.254 0.837
Sr 0.044 0.246 0.165
Ca 0.208 0.253 0.831
Ca 0.957 0.749 0.834
Ca 0.375 0.248 0.499
Ca 0.870 0.259 0.502
Cd 0.292 0.747 0.162
Cd 0.534 0.258 0.170
Cd 0.622 0.752 0.505
Cd 0.453 0.756 0.834
Cl 0.835 0.996 0.841
Cl 0.006 0.011 0.493
Cl 0.170 0.989 0.163
Cl 0.430 0.752 0.999
Cl 0.715 0.757 0.797
Cl 0.073 0.750 0.120
Cl 0.143 0.749 0.322
Cl 0.838 0.756 0.547
Cl 0.102 0.752 0.670
Cl 0.415 0.504 0.167
Cl 0.084 0.502 0.828
Cl 0.253 0.495 0.500
Cl 0.143 0.256 0.456
Cl 0.937 0.256 0.885
Cl 0.520 0.253 0.331
Cl 0.545 0.258 0.011
Cl 0.229 0.244 0.665
Cl 0.277 0.253 0.215
Cl 0.328 0.999 0.836
Cl 0.495 0.998 0.500
Cl 0.657 0.016 0.169
Cl 0.813 0.745 0.998
Cl 0.193 0.752 0.870
Cl 0.503 0.754 0.208
Cl 0.767 0.755 0.346
Cl 0.411 0.748 0.459
Cl 0.478 0.761 0.669
Cl 0.912 0.503 0.170
Cl 0.575 0.516 0.832
Cl 0.743 0.509 0.508
Cl 0.603 0.248 0.542
Cl 0.476 0.253 0.782
Cl 0.881 0.260 0.338
Cl 0.204 0.252 0.993
Cl 0.865 0.254 0.665
Cl 0.797 0.254 0.124
Rb has 8 Cl at 3.27–3.94 Å; Sr has 6 Cl at 2.80–2.86 Å; Ca has 6 Cl at 2.66–2.78 Å; Cd has 6 Cl at 2.58–2.70 Å.
By those neighbours, the Rb polyhedra share corners, edges and faces with one another and form a three-dimensional network; the Sr polyhedra share corners with one another and form isolated groups; the Ca polyhedra share corners with one another and form chains; the Cd polyhedra share corners with one another and form isolated groups. All the bonds between cations and anions together form a three-dimensional network.
Volume 29.92 Å³/atom. Energy +8.7 meV/atom above DFT's lowest, where the learned potential had +8.7 above its own lowest of these.
On the final k-mesh, 3×2×2, the largest force is 0.007 eV/Å.
The gap is 4.72 eV, and the smallest direct one 4.77 eV.
The valence top lies at k = (0.333, 0.500, 0.000) in the calculated cell's axes, and is 81% Cl p and 17% Cd d. Its inverse masses along x, y and z are 0.00, -0.06 and 0.33 per electron mass.
The conduction bottom lies at k = (0.000, 0.000, 0.000) in the calculated cell's axes, and is 62% Cd s, 13% Cl s and 12% Cl p. Its inverse masses along x, y and z are 1.70, 1.14 and 0.87 per electron mass.
The relaxation and the bands in r²SCAN+rVV10 took 110.95 CPU core-hours.
In our DFT code, on that code's own k-mesh, r²SCAN without rVV10 gives a gap of 4.75 eV and the hybrid with 36.8% exact exchange 7.57 eV. That share is 1/ε∞, with ε∞ = 2.71 from r²SCAN's linear response for F2-1, since this one's own ε∞ wasn't calculated. Adding the shift gives 7.55 eV.

F4-916, an ordering of polymorph F4, has 60 atoms in the cell that was calculated.
Relaxed:
P1; a 10.531, b 12.037, c 16.603, α 81.9, β 71.6, γ 64.2
Rb 0.174 0.992 0.662
Rb 0.023 0.989 0.999
Rb 0.305 0.990 0.340
Rb 0.583 0.515 0.336
Rb 0.212 0.524 0.002
Rb 0.413 0.516 0.665
Rb 0.644 0.994 0.666
Rb 0.509 0.981 0.997
Rb 0.827 0.989 0.362
Rb 0.071 0.527 0.336
Rb 0.747 0.499 0.984
Rb 0.921 0.510 0.663
Sr 0.543 0.255 0.166
Sr 0.372 0.257 0.501
Sr 0.047 0.250 0.165
Sr 0.711 0.250 0.831
Ca 0.961 0.745 0.833
Ca 0.459 0.753 0.833
Ca 0.789 0.756 0.167
Ca 0.874 0.256 0.500
Cd 0.121 0.759 0.501
Cd 0.213 0.250 0.833
Cd 0.294 0.750 0.169
Cd 0.623 0.752 0.500
Cl 0.187 0.988 0.154
Cl 0.998 0.000 0.508
Cl 0.828 0.991 0.852
Cl 0.844 0.719 0.000
Cl 0.520 0.759 0.199
Cl 0.197 0.748 0.861
Cl 0.086 0.753 0.664
Cl 0.387 0.752 0.475
Cl 0.159 0.774 0.337
Cl 0.087 0.496 0.825
Cl 0.400 0.517 0.193
Cl 0.240 0.519 0.498
Cl 0.607 0.254 0.551
Cl 0.824 0.256 0.106
Cl 0.227 0.243 0.675
Cl 0.208 0.253 0.990
Cl 0.554 0.245 0.334
Cl 0.473 0.251 0.784
Cl 0.685 0.998 0.134
Cl 0.498 0.994 0.502
Cl 0.337 0.001 0.839
Cl 0.423 0.734 0.003
Cl 0.059 0.752 0.142
Cl 0.723 0.755 0.801
Cl 0.496 0.762 0.663
Cl 0.859 0.757 0.526
Cl 0.739 0.765 0.337
Cl 0.604 0.510 0.811
Cl 0.913 0.509 0.183
Cl 0.746 0.511 0.499
Cl 0.139 0.260 0.452
Cl 0.268 0.248 0.225
Cl 0.877 0.250 0.661
Cl 0.531 0.308 0.998
Cl 0.895 0.237 0.338
Cl 0.958 0.241 0.874
Rb has 7 to 10 Cl at 3.22–4.04 Å (uncounted ones from 3.99); Sr has 6 Cl at 2.79–2.87 Å; Ca has 6 Cl at 2.66–2.77 Å; Cd has 6 Cl at 2.56–2.70 Å.
By those neighbours, the Rb polyhedra share corners, edges and faces with one another and form a three-dimensional network; the Sr polyhedra share corners with one another and form chains; the Ca polyhedra share corners with one another and form isolated groups and chains; the Cd polyhedra share corners with one another and form isolated groups and chains. All the bonds between cations and anions together form a three-dimensional network.
Volume 29.97 Å³/atom. Energy +9.4 meV/atom above DFT's lowest, where the learned potential had +9.5 above its own lowest of these.
On the final k-mesh, 3×2×2, the largest force is 0.021 eV/Å.
The gap is 4.46 eV, and the smallest direct one 4.47 eV.
The valence top lies at k = (0.333, 0.000, 0.500) in the calculated cell's axes, and is 89% Cl p and 8% Cd d. Its inverse masses along x, y and z are 0.29, 0.02 and 0.47 per electron mass.
The conduction bottom lies at k = (0.000, 0.000, 0.000) in the calculated cell's axes, and is 64% Cd s, 13% Cl p, 11% Cl s, 4% Ca d and 4% Ca s. Its inverse masses along x, y and z are 1.75, 1.63 and 0.86 per electron mass.
The relaxation and the bands in r²SCAN+rVV10 took 284.22 CPU core-hours.
In our DFT code, on that code's own k-mesh, r²SCAN without rVV10 gives a gap of 4.50 eV and the hybrid with 36.8% exact exchange 7.39 eV. That share is 1/ε∞, with ε∞ = 2.71 from r²SCAN's linear response for F2-1, since this one's own ε∞ wasn't calculated. Adding the shift gives 7.36 eV.

S1051, an ordered state of polymorph S891, has 60 atoms in the cell that was calculated.
Its relaxation, from the learned potential's structure, with the volume in Å³/atom, the pressure in GPa, the largest force in eV/Å and the energy in meV/atom above the last step's:
28.204 +0.43 0.115 +0.58
28.771 -0.01 0.112 +0.69
28.204 +0.43 0.115 +0.58
28.771 0.00 0.112 +0.69
28.424 +0.06 0.009 0.00
Relaxed:
P1; a 9.779, b 12.198, c 15.882, α 100.9, β 96.0, γ 111.0
Rb 0.296 0.883 0.821
Rb 0.369 0.780 0.180
Rb 0.585 0.673 0.678
Rb 0.080 0.990 0.327
Rb 0.626 0.218 0.817
Rb 0.700 0.106 0.179
Rb 0.913 0.002 0.676
Rb 0.422 0.331 0.327
Rb 0.965 0.556 0.819
Rb 0.045 0.452 0.179
Rb 0.251 0.338 0.675
Rb 0.754 0.665 0.325
Sr 0.209 0.043 0.063
Sr 0.113 0.292 0.938
Sr 0.567 0.384 0.059
Sr 0.013 0.340 0.436
Ca 0.771 0.949 0.943
Ca 0.670 0.002 0.445
Ca 0.653 0.325 0.558
Ca 0.994 0.663 0.557
Cd 0.883 0.708 0.052
Cd 0.353 0.679 0.448
Cd 0.315 0.993 0.556
Cd 0.455 0.627 0.943
Cl 0.360 0.886 0.404
Cl 0.304 0.781 0.600
Cl 0.615 0.638 0.099
Cl 0.049 0.033 0.894
Cl 0.463 0.130 0.983
Cl 0.220 0.547 0.013
Cl 0.640 0.803 0.508
Cl 0.028 0.865 0.496
Cl 0.281 0.083 0.705
Cl 0.387 0.586 0.298
Cl 0.640 0.947 0.789
Cl 0.015 0.718 0.202
Cl 0.689 0.215 0.399
Cl 0.618 0.105 0.602
Cl 0.912 0.943 0.102
Cl 0.410 0.386 0.893
Cl 0.831 0.477 0.989
Cl 0.515 0.860 0.005
Cl 0.965 0.135 0.510
Cl 0.351 0.190 0.495
Cl 0.617 0.424 0.711
Cl 0.714 0.910 0.292
Cl 0.965 0.280 0.776
Cl 0.363 0.052 0.223
Cl 0.052 0.573 0.397
Cl 0.966 0.448 0.604
Cl 0.275 0.302 0.108
Cl 0.725 0.703 0.899
Cl 0.122 0.791 0.988
Cl 0.854 0.193 0.013
Cl 0.324 0.485 0.508
Cl 0.700 0.523 0.490
Cl 0.950 0.756 0.711
Cl 0.055 0.234 0.276
Cl 0.317 0.614 0.795
Cl 0.706 0.386 0.222
Rb has 9 Cl at 3.26–3.80 Å; Sr has 6 Cl at 2.77–2.94 Å; Ca has 6 Cl at 2.61–2.83 Å; Cd has 6 Cl at 2.52–2.77 Å.
By those neighbours, the Rb polyhedra share corners, edges and faces with one another and form a three-dimensional network; the Sr polyhedra share edges with one another and form isolated groups; the Ca polyhedra share edges with one another and form isolated groups; the Cd polyhedra share edges with one another and form isolated groups. All the bonds between cations and anions together form a three-dimensional network.

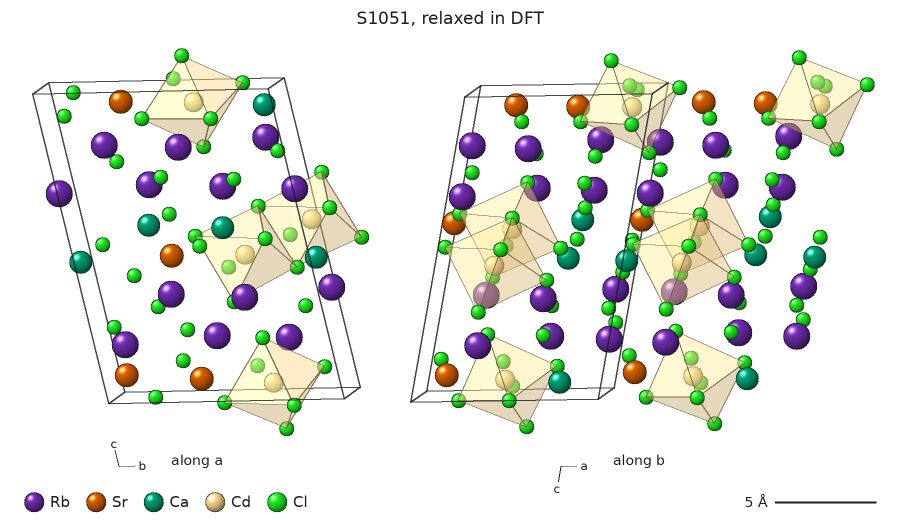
S1051, relaxed in DFT, seen along a (left) and along b (right), with its conventional cell outlined. Polyhedra are drawn round Cd, and the bonds of Rb, Sr and Ca are left out.

Volume 28.42 Å³/atom. Energy +1.6 meV/atom above DFT's lowest, where the learned potential had +3.5 above its own lowest of these.
On the final k-mesh, 3×2×2, the largest force is 0.016 eV/Å.
The gap is 4.78 eV, and direct.
The valence top lies at k = (0.000, 0.000, 0.000) in the calculated cell's axes, and is 97% Cl p. Its inverse masses along x, y and z are -0.14, 0.35 and 0.09 per electron mass.
The conduction bottom lies at k = (0.000, 0.000, 0.000) in the calculated cell's axes, and is 57% Cd s, 15% Cl s, 14% Cl p and 6% Rb s. Its inverse masses along x, y and z are 1.46, 1.81 and 1.34 per electron mass.
The relaxation and the bands in r²SCAN+rVV10 took 18289 s on 60 CPU cores (Intel(R) Xeon(R) Processor), not counting earlier runs of it.
In our DFT code, on that code's own k-mesh, r²SCAN without rVV10 gives a gap of 4.82 eV and the hybrid with 36.8% exact exchange 7.63 eV. That share is 1/ε∞, with ε∞ = 2.71 from r²SCAN's linear response for F2-1, since this one's own ε∞ wasn't calculated. Adding the shift gives 7.58 eV.
The density of states per eV and atom, smeared by 0.1 eV, against the energy in eV from the valence top. An orbital's share counts only what lies in the atoms' spheres. Energies with no states are left out. Columns: total, Cl p, Ca d, Rb p, Rb d, Sr d, Cd s, Cd d.
-8.0: 0.22 0.00 0.00 0.20 0.00 0.00 0.00 0.00
-6.6: 0.08 0.00 0.00 0.00 0.00 0.00 0.00 0.07
-6.4: 1.03 0.02 0.00 0.00 0.00 0.00 0.00 0.93
-6.2: 1.92 0.02 0.00 0.00 0.00 0.00 0.00 1.78
-6.0: 0.32 0.00 0.00 0.00 0.00 0.00 0.00 0.30
-3.4: 0.04 0.01 0.00 0.00 0.00 0.00 0.01 0.00
-3.2: 0.33 0.08 0.00 0.00 0.00 0.00 0.05 0.00
-3.0: 0.28 0.07 0.00 0.00 0.00 0.00 0.04 0.00
-2.8: 0.02 0.00 0.00 0.00 0.00 0.00 0.00 0.00
-2.4: 0.16 0.05 0.00 0.00 0.00 0.00 0.00 0.00
-2.2: 0.93 0.30 0.00 0.00 0.00 0.00 0.00 0.01
-2.0: 1.08 0.35 0.00 0.01 0.00 0.00 0.00 0.01
-1.8: 0.97 0.33 0.00 0.01 0.00 0.01 0.00 0.01
-1.6: 1.12 0.39 0.01 0.01 0.00 0.01 0.00 0.01
-1.4: 1.38 0.50 0.01 0.01 0.00 0.01 0.00 0.01
-1.2: 1.37 0.51 0.01 0.01 0.00 0.01 0.00 0.01
-1.0: 1.45 0.55 0.01 0.01 0.00 0.01 0.00 0.01
-0.8: 1.85 0.71 0.01 0.02 0.01 0.01 0.00 0.01
-0.6: 2.63 1.02 0.01 0.02 0.01 0.01 0.00 0.02
-0.4: 2.33 0.94 0.00 0.02 0.01 0.01 0.00 0.03
-0.2: 1.55 0.64 0.00 0.01 0.00 0.00 0.00 0.04
0.0: 0.48 0.20 0.00 0.00 0.00 0.00 0.00 0.02
0.2: 0.02 0.01 0.00 0.00 0.00 0.00 0.00 0.00
4.8: 0.02 0.00 0.00 0.00 0.00 0.00 0.01 0.00
5.0: 0.09 0.01 0.00 0.00 0.00 0.00 0.03 0.00
5.2: 0.22 0.03 0.00 0.00 0.00 0.00 0.08 0.00
5.4: 0.28 0.03 0.01 0.00 0.00 0.00 0.11 0.00
5.6: 0.05 0.01 0.00 0.00 0.00 0.00 0.02 0.00
6.2: 0.05 0.00 0.01 0.00 0.00 0.00 0.00 0.00
6.4: 0.39 0.01 0.11 0.00 0.01 0.05 0.00 0.00
6.6: 0.64 0.02 0.16 0.00 0.01 0.10 0.00 0.00
6.8: 0.53 0.02 0.14 0.00 0.01 0.07 0.01 0.00
7.0: 0.66 0.02 0.22 0.00 0.01 0.06 0.00 0.00
7.2: 0.65 0.02 0.18 0.00 0.01 0.08 0.00 0.00
7.4: 0.82 0.03 0.14 0.00 0.02 0.13 0.00 0.00
7.6: 0.87 0.03 0.11 0.00 0.03 0.14 0.00 0.00
7.8: 0.84 0.03 0.11 0.01 0.04 0.09 0.00 0.00
8.0: 0.86 0.03 0.14 0.01 0.05 0.06 0.00 0.00
8.2: 0.85 0.03 0.14 0.01 0.06 0.05 0.00 0.00
8.4: 0.83 0.03 0.16 0.01 0.06 0.04 0.00 0.00
8.6: 0.90 0.03 0.14 0.01 0.08 0.05 0.00 0.00
8.8: 0.93 0.04 0.11 0.01 0.09 0.06 0.00 0.00

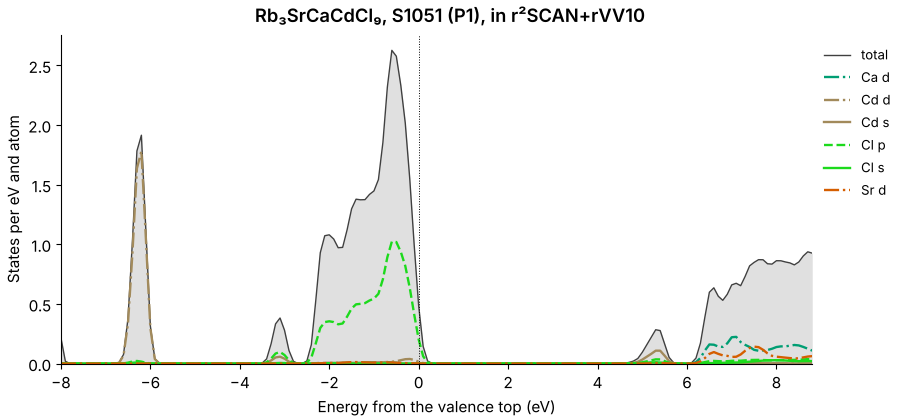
Density of states of S1051, smeared by 0.1 eV. The gap on the k-mesh is 4.78 eV. The valence top has most weight on Cl p, and the conduction bottom on Cd s. No bands along a path were calculated for this cell of 60 atoms.

S1087, an ordered state of polymorph S1094, has 60 atoms in the cell that was calculated.
Relaxed:
P1; a 10.536, b 10.591, c 17.658, α 72.6, β 72.7, γ 89.9
Rb 0.079 0.328 0.320
Rb 0.370 0.150 0.686
Rb 0.234 0.490 0.000
Rb 0.565 0.339 0.309
Rb 0.750 0.001 0.006
Rb 0.125 0.863 0.301
Rb 0.907 0.129 0.676
Rb 0.281 0.995 0.012
Rb 0.433 0.679 0.649
Rb 0.732 0.498 0.997
Rb 0.615 0.861 0.301
Rb 0.975 0.670 0.657
Sr 0.757 0.506 0.489
Sr 0.753 0.006 0.491
Sr 0.581 0.340 0.824
Sr 0.257 0.501 0.489
Ca 0.923 0.670 0.159
Ca 0.578 0.839 0.830
Ca 0.080 0.831 0.831
Ca 0.082 0.338 0.832
Cd 0.923 0.170 0.158
Cd 0.423 0.172 0.161
Cd 0.422 0.668 0.158
Cd 0.259 0.005 0.490
Cl 0.938 0.939 0.131
Cl 0.777 0.730 0.545
Cl 0.502 0.948 0.473
Cl 0.986 0.416 0.532
Cl 0.016 0.060 0.500
Cl 0.521 0.595 0.456
Cl 0.745 0.283 0.434
Cl 0.914 0.404 0.181
Cl 0.954 0.723 0.995
Cl 0.897 0.642 0.318
Cl 0.967 0.285 0.000
Cl 0.871 0.043 0.316
Cl 0.514 0.595 0.832
Cl 0.424 0.425 0.148
Cl 0.192 0.684 0.126
Cl 0.665 0.168 0.174
Cl 0.653 0.655 0.187
Cl 0.182 0.177 0.143
Cl 0.429 0.917 0.166
Cl 0.642 0.076 0.841
Cl 0.596 0.382 0.657
Cl 0.528 0.241 0.002
Cl 0.625 0.965 0.665
Cl 0.544 0.759 0.999
Cl 0.328 0.238 0.495
Cl 0.032 0.086 0.830
Cl 0.846 0.407 0.813
Cl 0.315 0.879 0.856
Cl 0.307 0.262 0.862
Cl 0.841 0.796 0.806
Cl 0.149 0.591 0.822
Cl 0.202 0.773 0.478
Cl 0.318 0.108 0.321
Cl 0.190 0.914 0.658
Cl 0.291 0.571 0.314
Cl 0.208 0.429 0.665
Rb has 7 to 10 Cl at 3.19–4.06 Å (uncounted ones from 3.95); Sr has 6 Cl at 2.79–2.89 Å; Ca has 6 Cl at 2.66–2.78 Å; Cd has 6 Cl at 2.57–2.74 Å.
By those neighbours, the Rb polyhedra share corners, edges and faces with one another and form a three-dimensional network; the Sr polyhedra share corners with one another and form sheets; the Ca polyhedra share corners with one another and form sheets; the Cd polyhedra share corners with one another and form sheets. All the bonds between cations and anions together form a three-dimensional network.
Volume 29.79 Å³/atom. Energy +5.2 meV/atom above DFT's lowest, where the learned potential had +4.7 above its own lowest of these.
On the final k-mesh, 3×3×2, the largest force is 0.009 eV/Å.
The gap is 4.26 eV, and direct.
The valence top lies at k = (0.000, 0.000, 0.000) in the calculated cell's axes, and is 79% Cl p and 20% Cd d. Its inverse masses along x, y and z are 0.77, 0.59 and 0.25 per electron mass.
The conduction bottom lies at k = (0.000, 0.000, 0.000) in the calculated cell's axes, and is 66% Cd s, 13% Cl p and 11% Cl s. Its inverse masses along x, y and z are 1.82, 1.79 and 0.54 per electron mass.
The relaxation and the bands in r²SCAN+rVV10 took 221.52 CPU core-hours.
In our DFT code, on that code's own k-mesh, r²SCAN without rVV10 gives a gap of 4.30 eV and the hybrid with 36.8% exact exchange 7.12 eV. That share is 1/ε∞, with ε∞ = 2.71 from r²SCAN's linear response for F2-1, since this one's own ε∞ wasn't calculated. Adding the shift gives 7.08 eV.

S1094, an ordered state, has 60 atoms in the cell that was calculated.
Relaxed:
P1; a 10.506, b 10.698, c 17.484, α 107.8, β 106.4, γ 90.0
Rb 0.049 0.512 0.027
Rb 0.155 0.182 0.353
Rb 0.963 0.010 0.007
Rb 0.468 0.991 0.983
Rb 0.281 0.818 0.641
Rb 0.546 0.520 0.038
Rb 0.383 0.339 0.664
Rb 0.852 0.335 0.666
Rb 0.664 0.172 0.333
Rb 0.790 0.812 0.633
Rb 0.722 0.666 0.331
Rb 0.170 0.662 0.333
Sr 0.163 0.166 0.830
Sr 0.163 0.660 0.830
Sr 0.492 0.999 0.498
Sr 0.669 0.666 0.836
Ca 0.340 0.836 0.167
Ca 0.841 0.331 0.170
Ca 0.667 0.167 0.837
Ca 0.343 0.335 0.170
Cd 0.991 0.000 0.497
Cd 0.492 0.495 0.496
Cd 0.844 0.841 0.173
Cd 0.991 0.498 0.498
Cl 0.252 0.488 0.526
Cl 0.077 0.306 0.139
Cl 0.408 0.081 0.802
Cl 0.609 0.371 0.203
Cl 0.962 0.248 0.493
Cl 0.860 0.586 0.165
Cl 0.597 0.417 0.851
Cl 0.845 0.093 0.191
Cl 0.705 0.222 0.006
Cl 0.971 0.909 0.334
Cl 0.364 0.404 0.336
Cl 0.963 0.426 0.337
Cl 0.613 0.837 0.204
Cl 0.401 0.718 0.799
Cl 0.727 0.508 0.465
Cl 0.927 0.592 0.859
Cl 0.336 0.596 0.188
Cl 0.135 0.934 0.874
Cl 0.009 0.743 0.486
Cl 0.184 0.385 0.776
Cl 0.020 0.610 0.655
Cl 0.308 0.293 0.004
Cl 0.711 0.786 0.013
Cl 0.309 0.710 0.003
Cl 0.926 0.244 0.871
Cl 0.735 0.960 0.459
Cl 0.067 0.831 0.132
Cl 0.245 0.046 0.534
Cl 0.735 0.917 0.823
Cl 0.521 0.256 0.493
Cl 0.364 0.079 0.155
Cl 0.464 0.739 0.504
Cl 0.346 0.934 0.328
Cl 0.620 0.560 0.657
Cl 0.012 0.044 0.655
Cl 0.633 0.112 0.670
Rb has 7 to 10 Cl at 3.19–4.11 Å (uncounted ones from 4.00); Sr has 6 Cl at 2.79–2.90 Å; Ca has 6 Cl at 2.67–2.76 Å; Cd has 6 Cl at 2.56–2.73 Å.
By those neighbours, the Rb polyhedra share corners, edges and faces with one another and form a three-dimensional network; the Sr polyhedra share corners with one another and form isolated groups and sheets; the Ca polyhedra share corners with one another and form sheets; the Cd polyhedra share corners with one another and form sheets. All the bonds between cations and anions together form a three-dimensional network.
Volume 29.78 Å³/atom. Energy +5.5 meV/atom above DFT's lowest, where the learned potential had +4.9 above its own lowest of these.
On the final k-mesh, 3×3×2, the largest force is 0.009 eV/Å.
The gap is 4.28 eV, and the smallest direct one 4.29 eV.
The valence top lies at k = (0.000, 0.000, 0.500) in the calculated cell's axes, and is 78% Cl p and 20% Cd d. Its inverse masses along x, y and z are 0.55, 0.53 and 0.12 per electron mass.
The conduction bottom lies at k = (0.000, 0.000, 0.000) in the calculated cell's axes, and is 66% Cd s, 13% Cl p and 11% Cl s. Its inverse masses along x, y and z are 1.70, 1.94 and 0.68 per electron mass.
The relaxation and the bands in r²SCAN+rVV10 took 26382 s on 60 CPU cores (Intel(R) Xeon(R) Processor), not counting earlier runs of it.
In our DFT code, on that code's own k-mesh, r²SCAN without rVV10 gives a gap of 4.33 eV and the hybrid with 36.8% exact exchange 7.13 eV. That share is 1/ε∞, with ε∞ = 2.71 from r²SCAN's linear response for F2-1, since this one's own ε∞ wasn't calculated. Adding the shift gives 7.08 eV.

S1102, an ordered state, has 60 atoms in the cell that was calculated.
Relaxed:
P1; a 10.499, b 10.697, c 17.489, α 72.3, β 73.6, γ 90.0
Rb 0.046 0.024 0.963
Rb 0.547 0.020 0.973
Rb 0.224 0.168 0.669
Rb 0.967 0.484 0.018
Rb 0.292 0.310 0.365
Rb 0.786 0.307 0.359
Rb 0.462 0.511 0.994
Rb 0.348 0.841 0.341
Rb 0.654 0.681 0.651
Rb 0.162 0.673 0.668
Rb 0.880 0.842 0.336
Rb 0.672 0.163 0.667
Sr 0.992 0.499 0.503
Sr 0.661 0.664 0.170
Sr 0.166 0.667 0.162
Sr 0.661 0.158 0.170
Ca 0.843 0.836 0.831
Ca 0.840 0.338 0.833
Ca 0.167 0.165 0.165
Ca 0.341 0.833 0.829
Cd 0.994 0.996 0.503
Cd 0.491 0.500 0.503
Cd 0.492 0.998 0.503
Cd 0.343 0.341 0.830
Cl 0.867 0.904 0.663
Cl 0.847 0.436 0.672
Cl 0.803 0.209 0.997
Cl 0.814 0.791 0.996
Cl 0.343 0.593 0.809
Cl 0.865 0.580 0.846
Cl 0.576 0.808 0.860
Cl 0.569 0.336 0.866
Cl 0.634 0.431 0.128
Cl 0.112 0.335 0.800
Cl 0.416 0.094 0.146
Cl 0.835 0.097 0.812
Cl 0.215 0.280 0.992
Cl 0.196 0.722 0.988
Cl 0.143 0.610 0.334
Cl 0.115 0.065 0.338
Cl 0.679 0.884 0.225
Cl 0.096 0.931 0.150
Cl 0.908 0.211 0.196
Cl 0.897 0.571 0.204
Cl 0.024 0.758 0.504
Cl 0.440 0.743 0.113
Cl 0.747 0.545 0.464
Cl 0.233 0.401 0.177
Cl 0.508 0.547 0.345
Cl 0.526 0.110 0.345
Cl 0.464 0.928 0.662
Cl 0.471 0.409 0.666
Cl 0.966 0.239 0.497
Cl 0.511 0.244 0.513
Cl 0.235 0.462 0.543
Cl 0.230 0.010 0.531
Cl 0.360 0.088 0.836
Cl 0.753 0.985 0.476
Cl 0.110 0.875 0.792
Cl 0.463 0.748 0.509
Rb has 7 to 9 Cl at 3.18–3.96 Å (uncounted ones from 3.90); Sr has 6 Cl at 2.79–2.91 Å; Ca has 6 Cl at 2.66–2.79 Å; Cd has 6 Cl at 2.56–2.71 Å.
By those neighbours, the Rb polyhedra share corners, edges and faces with one another and form a three-dimensional network; the Sr polyhedra share corners with one another and form sheets; the Ca polyhedra share corners with one another and form isolated groups and sheets; the Cd polyhedra share corners with one another and form sheets. All the bonds between cations and anions together form a three-dimensional network.
Volume 29.79 Å³/atom. Energy +6.1 meV/atom above DFT's lowest, where the learned potential had +5.5 above its own lowest of these.
On the final k-mesh, 3×3×2, the largest force is 0.008 eV/Å.
The gap is 4.27 eV, and direct to within 0.005 eV.
The valence top lies at k = (0.000, 0.000, 0.500) in the calculated cell's axes, and is 80% Cl p and 19% Cd d. Its inverse masses along x, y and z are 0.47, 0.46 and 0.06 per electron mass.
The conduction bottom lies at k = (0.000, 0.000, 0.000) in the calculated cell's axes, and is 66% Cd s, 13% Cl p and 11% Cl s. Its inverse masses along x, y and z are 1.72, 1.93 and 0.66 per electron mass.
The relaxation and the bands in r²SCAN+rVV10 took 4370 s on 60 CPU cores (Intel(R) Xeon(R) Processor).
In our DFT code, on that code's own k-mesh, r²SCAN without rVV10 gives a gap of 4.31 eV and the hybrid with 36.8% exact exchange 7.12 eV. That share is 1/ε∞, with ε∞ = 2.71 from r²SCAN's linear response for F2-1, since this one's own ε∞ wasn't calculated. Adding the shift gives 7.08 eV.

S1105, an ordered state of polymorph S1117, has 60 atoms in the cell that was calculated.
Relaxed:
P1; a 10.554, b 10.649, c 17.577, α 72.4, β 72.9, γ 89.7
Rb 0.006 0.045 0.001
Rb 0.504 0.007 0.012
Rb 0.170 0.194 0.653
Rb 0.923 0.487 0.000
Rb 0.358 0.347 0.329
Rb 0.879 0.340 0.315
Rb 0.492 0.478 0.007
Rb 0.280 0.832 0.349
Rb 0.648 0.663 0.671
Rb 0.125 0.646 0.681
Rb 0.829 0.832 0.348
Rb 0.713 0.196 0.645
Sr 0.829 0.839 0.828
Sr 0.500 0.000 0.499
Sr 0.671 0.667 0.173
Sr 0.331 0.831 0.834
Ca 0.173 0.668 0.168
Ca 0.171 0.164 0.169
Ca 0.333 0.334 0.832
Ca 0.498 0.501 0.501
Cd 0.828 0.327 0.833
Cd 0.004 0.006 0.498
Cd 0.672 0.166 0.170
Cd 0.997 0.505 0.499
Cl 0.939 0.406 0.665
Cl 0.282 0.232 0.001
Cl 0.383 0.463 0.666
Cl 0.724 0.240 0.001
Cl 0.989 0.263 0.486
Cl 0.784 0.569 0.829
Cl 0.607 0.905 0.773
Cl 0.594 0.280 0.818
Cl 0.066 0.369 0.850
Cl 0.063 0.754 0.862
Cl 0.628 0.411 0.156
Cl 0.888 0.092 0.837
Cl 0.320 0.760 0.006
Cl 0.626 0.517 0.342
Cl 0.687 0.748 0.000
Cl 0.039 0.598 0.337
Cl 0.392 0.567 0.846
Cl 0.122 0.916 0.168
Cl 0.932 0.222 0.144
Cl 0.945 0.628 0.138
Cl 0.395 0.687 0.211
Cl 0.417 0.109 0.189
Cl 0.011 0.745 0.512
Cl 0.212 0.408 0.180
Cl 0.640 0.126 0.327
Cl 0.984 0.942 0.655
Cl 0.042 0.067 0.336
Cl 0.362 0.852 0.664
Cl 0.727 0.929 0.171
Cl 0.490 0.235 0.543
Cl 0.252 0.493 0.480
Cl 0.259 0.048 0.459
Cl 0.751 0.967 0.529
Cl 0.741 0.518 0.524
Cl 0.271 0.095 0.824
Cl 0.505 0.766 0.452
Rb has 7 to 9 Cl at 3.15–3.95 Å (uncounted ones from 3.88); Sr has 6 Cl at 2.79–2.91 Å; Ca has 6 Cl at 2.66–2.78 Å; Cd has 6 Cl at 2.56–2.71 Å.
By those neighbours, the Rb polyhedra share corners, edges and faces with one another and form a three-dimensional network; the Sr polyhedra share corners with one another and form chains; the Ca polyhedra share corners with one another and form chains; the Cd polyhedra share corners with one another and form chains. All the bonds between cations and anions together form a three-dimensional network.
Volume 29.88 Å³/atom. Energy +6.4 meV/atom above DFT's lowest, where the learned potential had +5.7 above its own lowest of these.
On the final k-mesh, 3×3×2, the largest force is 0.011 eV/Å.
The gap is 4.45 eV, and the smallest direct one 4.48 eV.
The valence top lies at k = (0.333, 0.000, 0.500) in the calculated cell's axes, and is 80% Cl p and 19% Cd d. Its inverse masses along x, y and z are 0.06, 0.53 and 0.12 per electron mass.
The conduction bottom lies at k = (0.000, 0.000, 0.000) in the calculated cell's axes, and is 64% Cd s, 13% Cl p, 11% Cl s and 3% Ca d. Its inverse masses along x, y and z are 1.56, 1.73 and 0.77 per electron mass.
The relaxation and the bands in r²SCAN+rVV10 took 6054 s on 60 CPU cores (Intel(R) Xeon(R) Processor).
In our DFT code, on that code's own k-mesh, r²SCAN without rVV10 gives a gap of 4.49 eV and the hybrid with 36.8% exact exchange 7.31 eV. That share is 1/ε∞, with ε∞ = 2.71 from r²SCAN's linear response for F2-1, since this one's own ε∞ wasn't calculated. Adding the shift gives 7.28 eV.

S1112, an ordered state, has 60 atoms in the cell that was calculated.
Relaxed:
P1; a 10.579, b 10.651, c 17.565, α 72.5, β 72.6, γ 89.8
Rb 0.205 0.236 0.499
Rb 0.627 0.109 0.818
Rb 0.752 0.243 0.507
Rb 0.799 0.773 0.472
Rb 0.611 0.588 0.812
Rb 0.924 0.386 0.164
Rb 0.087 0.584 0.818
Rb 0.073 0.115 0.813
Rb 0.914 0.957 0.140
Rb 0.281 0.753 0.482
Rb 0.417 0.933 0.140
Rb 0.431 0.400 0.139
Sr 0.756 0.754 0.986
Sr 0.416 0.922 0.659
Sr 0.593 0.591 0.323
Sr 0.101 0.593 0.317
Ca 0.254 0.752 0.985
Ca 0.592 0.089 0.322
Ca 0.422 0.424 0.653
Ca 0.260 0.252 0.982
Cd 0.919 0.428 0.652
Cd 0.094 0.094 0.321
Cd 0.759 0.261 0.985
Cd 0.924 0.922 0.652
Cl 0.250 0.865 0.827
Cl 0.897 0.841 0.811
Cl 0.971 0.017 0.488
Cl 0.543 0.956 0.486
Cl 0.665 0.394 0.676
Cl 0.670 0.935 0.682
Cl 0.036 0.327 0.328
Cl 0.651 0.326 0.336
Cl 0.864 0.675 0.286
Cl 0.521 0.809 0.939
Cl 0.932 0.173 0.659
Cl 0.420 0.202 0.610
Cl 0.673 0.191 0.150
Cl 0.187 0.189 0.154
Cl 0.328 0.279 0.818
Cl 0.858 0.349 0.818
Cl 0.986 0.694 0.037
Cl 0.003 0.288 0.990
Cl 0.405 0.643 0.700
Cl 0.898 0.676 0.650
Cl 0.177 0.917 0.618
Cl 0.858 0.052 0.304
Cl 0.301 0.512 0.960
Cl 0.722 0.500 0.976
Cl 0.957 0.496 0.493
Cl 0.551 0.569 0.495
Cl 0.595 0.654 0.154
Cl 0.250 0.649 0.146
Cl 0.334 0.144 0.330
Cl 0.317 0.527 0.378
Cl 0.789 0.022 0.981
Cl 0.216 0.989 0.013
Cl 0.515 0.225 0.981
Cl 0.170 0.450 0.641
Cl 0.542 0.862 0.297
Cl 0.146 0.856 0.325
Rb has 7 to 9 Cl at 3.17–3.95 Å (uncounted ones from 3.82); Sr has 6 Cl at 2.80–2.89 Å; Ca has 6 Cl at 2.67–2.77 Å; Cd has 6 Cl at 2.54–2.72 Å.
By those neighbours, the Rb polyhedra share corners, edges and faces with one another and form a three-dimensional network; the Sr polyhedra share corners with one another and form isolated groups and chains; the Ca polyhedra share corners with one another and form isolated groups and chains; the Cd polyhedra share corners with one another and form chains. All the bonds between cations and anions together form a three-dimensional network.
Volume 29.88 Å³/atom. Energy +6.5 meV/atom above DFT's lowest, where the learned potential had +5.9 above its own lowest of these.
On the final k-mesh, 3×3×2, the largest force is 0.006 eV/Å.
The gap is 4.41 eV, and the smallest direct one 4.43 eV.
The valence top lies at k = (0.000, 0.000, 0.500) in the calculated cell's axes, and is 82% Cl p and 16% Cd d. Its inverse masses along x, y and z are 0.01, 0.58 and 0.29 per electron mass.
The conduction bottom lies at k = (0.000, 0.000, 0.000) in the calculated cell's axes, and is 64% Cd s, 12% Cl p and 11% Cl s. Its inverse masses along x, y and z are 1.65, 1.91 and 0.83 per electron mass.
The relaxation and the bands in r²SCAN+rVV10 took 14037 s on 60 CPU cores (Intel(R) Xeon(R) Processor), not counting earlier runs of it.
In our DFT code, on that code's own k-mesh, r²SCAN without rVV10 gives a gap of 4.45 eV and the hybrid with 36.8% exact exchange 7.28 eV. That share is 1/ε∞, with ε∞ = 2.71 from r²SCAN's linear response for F2-1, since this one's own ε∞ wasn't calculated. Adding the shift gives 7.24 eV.

S1114, an ordered state, has 60 atoms in the cell that was calculated.
Relaxed:
P1; a 10.537, b 10.604, c 17.662, α 72.6, β 72.9, γ 89.9
Rb 0.083 0.503 0.998
Rb 0.995 0.959 0.998
Rb 0.173 0.179 0.649
Rb 0.493 0.001 0.998
Rb 0.286 0.815 0.360
Rb 0.340 0.331 0.343
Rb 0.512 0.508 0.992
Rb 0.865 0.340 0.330
Rb 0.714 0.181 0.645
Rb 0.648 0.665 0.661
Rb 0.824 0.819 0.355
Rb 0.133 0.660 0.675
Sr 0.335 0.843 0.826
Sr 0.665 0.663 0.169
Sr 0.668 0.165 0.170
Sr 0.170 0.161 0.170
Ca 0.498 0.497 0.502
Ca 0.332 0.337 0.828
Ca 0.832 0.840 0.828
Ca 0.831 0.334 0.830
Cd 0.168 0.669 0.171
Cd 0.500 0.000 0.500
Cd 0.998 0.998 0.503
Cd 0.000 0.500 0.500
Cl 0.283 0.752 0.004
Cl 0.294 0.254 0.995
Cl 0.376 0.457 0.664
Cl 0.377 0.880 0.654
Cl 0.260 0.024 0.475
Cl 0.062 0.768 0.856
Cl 0.387 0.578 0.838
Cl 0.893 0.087 0.830
Cl 0.785 0.595 0.814
Cl 0.260 0.097 0.827
Cl 0.601 0.916 0.805
Cl 0.392 0.718 0.193
Cl 0.620 0.120 0.346
Cl 0.616 0.534 0.341
Cl 0.710 0.769 0.994
Cl 0.703 0.242 0.994
Cl 0.594 0.297 0.802
Cl 0.406 0.067 0.196
Cl 0.747 0.909 0.177
Cl 0.218 0.424 0.178
Cl 0.104 0.907 0.163
Cl 0.579 0.416 0.164
Cl 0.928 0.255 0.152
Cl 0.737 0.973 0.529
Cl 0.952 0.404 0.660
Cl 0.960 0.937 0.661
Cl 0.038 0.060 0.345
Cl 0.049 0.597 0.338
Cl 0.941 0.619 0.148
Cl 0.744 0.500 0.522
Cl 0.001 0.256 0.487
Cl 0.506 0.766 0.473
Cl 0.492 0.229 0.533
Cl 0.997 0.741 0.515
Cl 0.255 0.497 0.480
Cl 0.070 0.387 0.850
Rb has 7 to 10 Cl at 3.18–3.90 Å (uncounted ones from 4.00); Sr has 6 Cl at 2.79–2.89 Å; Ca has 6 Cl at 2.66–2.75 Å; Cd has 6 Cl at 2.55–2.72 Å.
By those neighbours, the Rb polyhedra share corners, edges and faces with one another and form a three-dimensional network; the Sr polyhedra share corners with one another and form isolated groups and sheets; the Ca polyhedra share corners with one another and form sheets; the Cd polyhedra share corners with one another and form sheets. All the bonds between cations and anions together form a three-dimensional network.
Volume 29.87 Å³/atom. Energy +6.4 meV/atom above DFT's lowest, where the learned potential had +6.0 above its own lowest of these.
On the final k-mesh, 3×3×2, the largest force is 0.010 eV/Å.
The gap is 4.26 eV, and direct.
The valence top lies at k = (0.000, 0.000, 0.000) in the calculated cell's axes, and is 78% Cl p and 20% Cd d. Its inverse masses along x, y and z are 0.98, 0.57 and 0.00 per electron mass.
The conduction bottom lies at k = (0.000, 0.000, 0.000) in the calculated cell's axes, and is 66% Cd s, 13% Cl p and 11% Cl s. Its inverse masses along x, y and z are 1.75, 1.87 and 0.63 per electron mass.
The relaxation and the bands in r²SCAN+rVV10 took 2238 s on 60 CPU cores (Intel(R) Xeon(R) Processor), not counting earlier runs of it.
In our DFT code, on that code's own k-mesh, r²SCAN without rVV10 gives a gap of 4.30 eV and the hybrid with 36.8% exact exchange 7.11 eV. That share is 1/ε∞, with ε∞ = 2.71 from r²SCAN's linear response for F2-1, since this one's own ε∞ wasn't calculated. Adding the shift gives 7.07 eV.

S1117, an ordered state, has 60 atoms in the cell that was calculated.
Relaxed:
P1; a 10.497, b 10.664, c 17.637, α 107.6, β 106.9, γ 90.1
Rb 0.243 0.139 0.845
Rb 0.515 0.987 0.509
Rb 0.640 0.649 0.836
Rb 0.348 0.825 0.199
Rb 0.455 0.478 0.489
Rb 0.800 0.336 0.189
Rb 0.009 0.981 0.521
Rb 0.669 0.135 0.845
Rb 0.871 0.836 0.209
Rb 0.153 0.703 0.844
Rb 0.312 0.308 0.180
Rb 0.971 0.479 0.493
Sr 0.989 0.481 0.014
Sr 0.990 0.978 0.017
Sr 0.329 0.313 0.674
Sr 0.491 0.485 0.018
Ca 0.829 0.314 0.677
Ca 0.826 0.810 0.675
Ca 0.329 0.808 0.675
Ca 0.661 0.150 0.346
Cd 0.162 0.653 0.349
Cd 0.159 0.152 0.348
Cd 0.495 0.979 0.017
Cd 0.659 0.653 0.349
Cl 0.550 0.215 0.011
Cl 0.444 0.898 0.846
Cl 0.086 0.262 0.703
Cl 0.470 0.384 0.847
Cl 0.089 0.873 0.697
Cl 0.774 0.062 0.678
Cl 0.843 0.408 0.841
Cl 0.232 0.385 0.998
Cl 0.279 0.576 0.692
Cl 0.242 0.024 0.993
Cl 0.531 0.550 0.193
Cl 0.076 0.729 0.015
Cl 0.887 0.561 0.673
Cl 0.794 0.211 0.510
Cl 0.425 0.685 0.378
Cl 0.780 0.748 0.508
Cl 0.420 0.154 0.375
Cl 0.164 0.395 0.333
Cl 0.203 0.707 0.508
Cl 0.567 0.742 0.655
Cl 0.667 0.891 0.335
Cl 0.566 0.345 0.636
Cl 0.869 0.879 0.841
Cl 0.378 0.048 0.667
Cl 0.159 0.911 0.368
Cl 0.128 0.592 0.192
Cl 0.737 0.914 0.033
Cl 0.126 0.047 0.192
Cl 0.764 0.562 0.064
Cl 0.425 0.739 0.009
Cl 0.535 0.080 0.180
Cl 0.897 0.155 0.315
Cl 0.924 0.237 0.032
Cl 0.899 0.630 0.327
Cl 0.184 0.251 0.503
Cl 0.652 0.410 0.359
Rb has 8 to 10 Cl at 3.18–3.97 Å; Sr has 6 Cl at 2.78–2.92 Å; Ca has 6 Cl at 2.65–2.76 Å; Cd has 6 Cl at 2.55–2.76 Å.
By those neighbours, the Rb polyhedra share corners, edges and faces with one another and form a three-dimensional network; the Sr polyhedra share corners with one another and form sheets; the Ca polyhedra share corners with one another and form sheets; the Cd polyhedra share corners with one another and form isolated groups and sheets. All the bonds between cations and anions together form a three-dimensional network.
Volume 29.87 Å³/atom. Energy +6.6 meV/atom above DFT's lowest, where the learned potential had +6.0 above its own lowest of these.
On the final k-mesh, 3×3×2, the largest force is 0.011 eV/Å.
The gap is 4.38 eV, and direct.
The valence top lies at k = (0.000, 0.000, 0.000) in the calculated cell's axes, and is 76% Cl p and 22% Cd d. Its inverse masses along x, y and z are 0.80, 0.81 and 0.17 per electron mass.
The conduction bottom lies at k = (0.000, 0.000, 0.000) in the calculated cell's axes, and is 65% Cd s, 14% Cl p, 11% Cl s and 3% Ca s. Its inverse masses along x, y and z are 1.79, 1.76 and 0.61 per electron mass.
The relaxation and the bands in r²SCAN+rVV10 took 4555 s on 60 CPU cores (Intel(R) Xeon(R) Processor), not counting earlier runs of it.
In our DFT code, on that code's own k-mesh, r²SCAN without rVV10 gives a gap of 4.42 eV and the hybrid with 36.8% exact exchange 7.23 eV. That share is 1/ε∞, with ε∞ = 2.71 from r²SCAN's linear response for F2-1, since this one's own ε∞ wasn't calculated. Adding the shift gives 7.19 eV.

S1189, an ordered state, assigned to no polymorph, has 30 atoms in the cell that was calculated.
Relaxed:
Cm; a 25.079, b 7.471, c 10.534, α 90.0, β 114.0, γ 90.0
Rb 2a 0.834 0.000 0.638
Rb 2a 0.504 0.000 0.818
Rb 2a 0.662 0.500 0.967
Rb 2a 0.841 0.000 0.160
Rb 2a 0.992 0.500 0.303
Rb 2a 0.666 0.500 0.472
Sr 2a 0.833 0.500 0.891
Sr 2a 0.668 0.000 0.227
Ca 2a 0.999 0.000 0.561
Ca 2a 0.664 0.000 0.721
Cd 2a 0.835 0.500 0.398
Cd 2a 0.501 0.500 0.061
Cl 4b 0.921 0.759 0.025
Cl 4b 0.582 0.252 0.688
Cl 2a 0.864 0.500 0.664
Cl 2a 0.974 0.000 0.790
Cl 4b 0.916 0.748 0.436
Cl 4b 0.581 0.260 0.094
Cl 4b 0.755 0.258 0.365
Cl 2a 0.699 0.000 0.998
Cl 2a 0.807 0.500 0.131
Cl 4b 0.746 0.247 0.748
Cl 2a 0.524 0.500 0.331
Cl 2a 0.632 0.000 0.446
Rb has 7 Cl at 3.20–3.83 Å; Sr has 6 Cl at 2.80–2.84 Å; Ca has 6 Cl at 2.67–2.73 Å; Cd has 6 Cl at 2.59–2.67 Å.
By those neighbours, the Rb polyhedra share corners and edges with one another and form sheets; no two Sr share an anion; the Ca polyhedra share corners with one another and form chains; no two Cd share an anion. All the bonds between cations and anions together form a three-dimensional network.
Volume 30.05 Å³/atom. Energy +9.1 meV/atom above DFT's lowest, where the learned potential had +8.7 above its own lowest of these.
On the final k-mesh, 3×3×2, the largest force is 0.005 eV/Å.
The gap is 5.05 eV, and the smallest direct one 5.07 eV.
The valence top lies at Y_2, and is 88% Cl p and 10% Cd d. Its inverse masses along x, y and z are 0.23, 1.40 and 0.07 per electron mass.
The conduction bottom lies at Γ, and is 54% Cd s, 16% Cl s, 10% Cl p, 6% Sr s and 6% Rb s. Its inverse masses along x, y and z are 1.58, 1.86 and 1.84 per electron mass.
The relaxation and the bands in r²SCAN+rVV10 took 27.57 CPU core-hours.
In our DFT code, on that code's own k-mesh, r²SCAN without rVV10 gives a gap of 5.10 eV and the hybrid with 36.8% exact exchange 7.88 eV. That share is 1/ε∞, with ε∞ = 2.71 from r²SCAN's linear response for F2-1, since this one's own ε∞ wasn't calculated. Adding the shift gives 7.83 eV.

S1353, an ordered state, has 60 atoms in the cell that was calculated.
Relaxed:
P1; a 11.967, b 12.019, c 12.885, α 84.6, β 84.3, γ 74.0
Rb 0.001 0.008 0.507
Rb 0.172 0.174 0.671
Rb 0.751 0.762 0.756
Rb 0.259 0.251 0.254
Rb 0.673 0.673 0.173
Rb 0.836 0.846 0.339
Rb 0.433 0.418 0.423
Rb 0.913 0.936 0.920
Rb 0.346 0.336 0.839
Rb 0.509 0.499 0.008
Rb 0.087 0.090 0.093
Rb 0.594 0.580 0.592
Sr 0.344 0.845 0.847
Sr 0.002 0.499 0.501
Sr 0.000 0.503 0.007
Sr 0.174 0.676 0.670
Ca 0.673 0.175 0.171
Ca 0.346 0.841 0.336
Ca 0.510 0.008 0.506
Ca 0.174 0.674 0.175
Cd 0.673 0.173 0.675
Cd 0.835 0.331 0.342
Cd 0.834 0.336 0.837
Cd 0.510 0.013 0.007
Cl 0.802 0.552 0.383
Cl 0.768 0.522 0.952
Cl 0.890 0.155 0.721
Cl 0.860 0.114 0.291
Cl 0.653 0.395 0.225
Cl 0.947 0.695 0.139
Cl 0.732 0.990 0.560
Cl 0.024 0.267 0.452
Cl 0.175 0.511 0.335
Cl 0.988 0.346 0.185
Cl 0.849 0.489 0.683
Cl 0.695 0.314 0.508
Cl 0.484 0.230 0.054
Cl 0.455 0.195 0.628
Cl 0.569 0.823 0.383
Cl 0.544 0.793 0.965
Cl 0.321 0.077 0.898
Cl 0.617 0.355 0.789
Cl 0.400 0.656 0.212
Cl 0.695 0.953 0.120
Cl 0.823 0.196 0.003
Cl 0.649 0.030 0.838
Cl 0.521 0.158 0.338
Cl 0.360 0.992 0.167
Cl 0.146 0.910 0.720
Cl 0.119 0.861 0.297
Cl 0.235 0.486 0.053
Cl 0.201 0.439 0.625
Cl 0.973 0.735 0.549
Cl 0.285 0.027 0.459
Cl 0.056 0.308 0.879
Cl 0.371 0.609 0.796
Cl 0.499 0.848 0.665
Cl 0.340 0.682 0.497
Cl 0.171 0.832 0.011
Cl 0.006 0.676 0.842
Rb has 8 Cl at 3.19–3.82 Å; Sr has 6 Cl at 2.84–2.89 Å; Ca has 6 Cl at 2.70–2.76 Å; Cd has 6 Cl at 2.60–2.69 Å.
By those neighbours, the Rb polyhedra share edges and faces with one another and form sheets; the Sr polyhedra share corners and edges with one another and form isolated groups; the Ca polyhedra share corners and edges with one another and form isolated groups; the Cd polyhedra share corners and edges with one another and form isolated groups. All the bonds between cations and anions together form a three-dimensional network.
Volume 29.47 Å³/atom. Energy +19.8 meV/atom above DFT's lowest, where the learned potential had +16.8 above its own lowest of these.
On the final k-mesh, 2×2×2, the largest force is 0.016 eV/Å.
The gap is 4.63 eV, and the smallest direct one 4.68 eV.
The valence top lies at k = (0.000, 0.500, 0.500) in the calculated cell's axes, and is 81% Cl p and 18% Cd d. Its inverse masses along x, y and z are 0.04, 0.17 and 0.23 per electron mass.
The conduction bottom lies at k = (0.000, 0.000, 0.000) in the calculated cell's axes, and is 58% Cd s, 14% Cl s, 12% Cl p and 8% Rb s. Its inverse masses along x, y and z are 1.51, 1.41 and 1.66 per electron mass.
The relaxation and the bands in r²SCAN+rVV10 took 52.93 CPU core-hours.
In our DFT code, on that code's own k-mesh, r²SCAN without rVV10 gives a gap of 4.70 eV and the hybrid with 36.8% exact exchange 7.45 eV. That share is 1/ε∞, with ε∞ = 2.71 from r²SCAN's linear response for F2-1, since this one's own ε∞ wasn't calculated. Adding the shift gives 7.38 eV.

S1427, an ordered state, has 30 atoms in the cell that was calculated.
Relaxed:
P21; a 8.301, b 12.338, c 8.756, α 90.0, β 103.5, γ 90.0
Rb 2a 0.310 0.510 0.208
Rb 2a 0.180 0.022 0.743
Rb 2a 0.558 0.193 0.373
Sr 2a 0.828 0.868 0.256
Ca 2a 0.319 0.867 0.196
Cd 2a 0.029 0.192 0.198
Cl 2a 0.248 0.251 0.059
Cl 2a 0.932 0.077 0.400
Cl 2a 0.744 0.272 0.094
Cl 2a 0.436 0.219 0.713
Cl 2a 0.108 0.725 0.279
Cl 2a 0.038 0.993 0.066
Cl 2a 0.463 0.495 0.902
Cl 2a 0.395 0.956 0.484
Cl 2a 0.873 0.844 0.598
Rb has 7 to 9 Cl at 3.22–3.90 Å; Sr has 7 Cl at 2.90–3.08 Å; Ca has 6 Cl at 2.68–2.81 Å; Cd has 5 Cl at 2.52–2.72 Å.
By those neighbours, the Rb polyhedra share corners, edges and faces with one another and form a three-dimensional network; no two Sr share an anion; no two Ca share an anion; no two Cd share an anion. All the bonds between cations and anions together form a three-dimensional network.
Volume 29.06 Å³/atom. Energy +20.5 meV/atom above DFT's lowest, where the learned potential had +19.5 above its own lowest of these.
On the final k-mesh, 3×3×2, the largest force is 0.023 eV/Å.
The gap is 4.50 eV, and the smallest direct one 4.58 eV.
The valence top lies at A, and is 84% Cl p and 14% Cd d. Its inverse masses along x, y and z are 0.05, 1.03 and 0.36 per electron mass.
The conduction bottom lies at Γ, and is 56% Cd s, 15% Cl p, 15% Cl s and 6% Rb s. Its inverse masses along x, y and z are 1.50, 1.89 and 1.53 per electron mass.
The relaxation and the bands in r²SCAN+rVV10 took 46.1 CPU core-hours.
In our DFT code, on that code's own k-mesh, r²SCAN without rVV10 gives a gap of 4.56 eV and the hybrid with 36.8% exact exchange 7.30 eV. That share is 1/ε∞, with ε∞ = 2.71 from r²SCAN's linear response for F2-1, since this one's own ε∞ wasn't calculated. Adding the shift gives 7.23 eV.

S891, an ordered state, has 60 atoms in the cell that was calculated.
Its relaxation, from the learned potential's structure, with the volume in Å³/atom, the pressure in GPa, the largest force in eV/Å and the energy in meV/atom above the last step's:
28.170 +0.43 0.116 +0.58
28.736 -0.02 0.112 +0.70
28.387 +0.07 0.008 0.00
Relaxed:
P1; a 9.775, b 12.194, c 15.876, α 100.4, β 96.8, γ 111.0
Rb 0.708 0.051 0.823
Rb 0.994 0.834 0.676
Rb 0.162 0.823 0.321
Rb 0.450 0.615 0.178
Rb 0.056 0.395 0.824
Rb 0.334 0.174 0.677
Rb 0.504 0.162 0.324
Rb 0.780 0.940 0.177
Rb 0.378 0.715 0.822
Rb 0.668 0.508 0.678
Rb 0.837 0.498 0.324
Rb 0.127 0.284 0.177
Sr 0.194 0.123 0.937
Sr 0.743 0.162 0.563
Sr 0.099 0.177 0.437
Sr 0.646 0.214 0.060
Ca 0.395 0.821 0.557
Ca 0.753 0.833 0.443
Ca 0.291 0.875 0.059
Ca 0.857 0.783 0.944
Cd 0.970 0.545 0.054
Cd 0.542 0.459 0.945
Cd 0.077 0.498 0.554
Cd 0.434 0.509 0.445
Cl 0.378 0.604 0.600
Cl 0.603 0.692 0.006
Cl 0.098 0.690 0.494
Cl 0.443 0.717 0.398
Cl 0.048 0.971 0.513
Cl 0.135 0.070 0.277
Cl 0.011 0.784 0.102
Cl 0.099 0.551 0.203
Cl 0.491 0.219 0.895
Cl 0.538 0.958 0.988
Cl 0.723 0.780 0.789
Cl 0.362 0.920 0.712
Cl 0.702 0.930 0.603
Cl 0.931 0.026 0.010
Cl 0.427 0.020 0.492
Cl 0.773 0.045 0.394
Cl 0.414 0.316 0.506
Cl 0.468 0.417 0.296
Cl 0.351 0.122 0.105
Cl 0.437 0.885 0.212
Cl 0.814 0.540 0.901
Cl 0.912 0.312 0.992
Cl 0.044 0.115 0.775
Cl 0.701 0.264 0.723
Cl 0.070 0.296 0.606
Cl 0.301 0.378 0.012
Cl 0.795 0.366 0.487
Cl 0.137 0.410 0.399
Cl 0.718 0.635 0.508
Cl 0.797 0.743 0.290
Cl 0.700 0.471 0.100
Cl 0.792 0.220 0.224
Cl 0.134 0.865 0.897
Cl 0.215 0.634 0.993
Cl 0.405 0.448 0.797
Cl 0.036 0.584 0.702
Rb has 9 Cl at 3.27–3.78 Å; Sr has 6 Cl at 2.76–2.95 Å; Ca has 6 Cl at 2.63–2.80 Å; Cd has 6 Cl at 2.52–2.75 Å.
By those neighbours, the Rb polyhedra share corners, edges and faces with one another and form a three-dimensional network; the Sr polyhedra share edges with one another and form isolated groups; the Ca polyhedra share edges with one another and form isolated groups; the Cd polyhedra share edges with one another and form isolated groups. All the bonds between cations and anions together form a three-dimensional network.

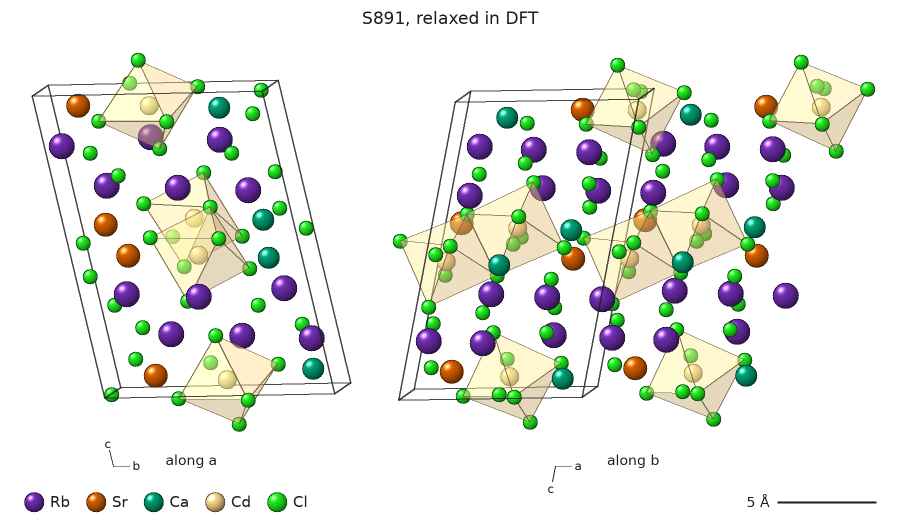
S891, relaxed in DFT, seen along a (left) and along b (right), with its conventional cell outlined. Polyhedra are drawn round Cd, and the bonds of Rb, Sr and Ca are left out.

Volume 28.39 Å³/atom. Energy +0.5 meV/atom above DFT's lowest, where the learned potential had +2.5 above its own lowest of these.
On the final k-mesh, 3×2×2, the largest force is 0.015 eV/Å.
The gap is 4.85 eV, and the smallest direct one 4.86 eV.
The valence top lies at k = (0.000, 0.500, 0.000) in the calculated cell's axes, and is 91% Cl p and 8% Cd d. Its inverse masses along x, y and z are 0.44, 0.19 and 0.09 per electron mass.
The conduction bottom lies at k = (0.000, 0.000, 0.000) in the calculated cell's axes, and is 55% Cd s, 16% Cl s, 14% Cl p and 6% Rb s. Its inverse masses along x, y and z are 1.49, 1.61 and 1.49 per electron mass.
The relaxation and the bands in r²SCAN+rVV10 took 52.33 CPU core-hours.
In our DFT code, on that code's own k-mesh, r²SCAN without rVV10 gives a gap of 4.91 eV and the hybrid with 36.8% exact exchange 7.70 eV. That share is 1/ε∞, with ε∞ = 2.71 from r²SCAN's linear response for F2-1, since this one's own ε∞ wasn't calculated. Adding the shift gives 7.64 eV.
The density of states per eV and atom, smeared by 0.1 eV, against the energy in eV from the valence top. An orbital's share counts only what lies in the atoms' spheres. Energies with no states are left out. Columns: total, Cl p, Rb p, Cd s, Cd d.
-8.0: 0.23 0.00 0.21 0.00 0.00
-6.6: 0.05 0.00 0.00 0.00 0.04
-6.4: 0.88 0.02 0.00 0.00 0.79
-6.2: 2.05 0.02 0.00 0.00 1.91
-6.0: 0.37 0.00 0.00 0.00 0.34
-3.4: 0.03 0.01 0.00 0.00 0.00
-3.2: 0.33 0.08 0.00 0.05 0.00
-3.0: 0.29 0.08 0.00 0.04 0.00
-2.8: 0.02 0.00 0.00 0.00 0.00
-2.4: 0.14 0.04 0.00 0.00 0.00
-2.2: 0.92 0.30 0.00 0.00 0.01
-2.0: 1.07 0.35 0.01 0.00 0.01
-1.8: 0.98 0.33 0.01 0.00 0.01
-1.6: 1.09 0.38 0.01 0.00 0.01
-1.4: 1.37 0.49 0.01 0.00 0.01
-1.2: 1.40 0.52 0.01 0.00 0.01
-1.0: 1.46 0.55 0.01 0.00 0.01
-0.8: 1.79 0.68 0.01 0.00 0.01
-0.6: 2.58 1.00 0.02 0.00 0.01
-0.4: 2.35 0.94 0.02 0.00 0.03
-0.2: 1.63 0.67 0.01 0.00 0.04
0.0: 0.54 0.23 0.00 0.00 0.02
0.2: 0.02 0.01 0.00 0.00 0.00
4.8: 0.01 0.00 0.00 0.00 0.00
5.0: 0.06 0.01 0.00 0.02 0.00
5.2: 0.22 0.03 0.00 0.08 0.00
5.4: 0.32 0.04 0.00 0.13 0.00
5.6: 0.05 0.01 0.00 0.02 0.00

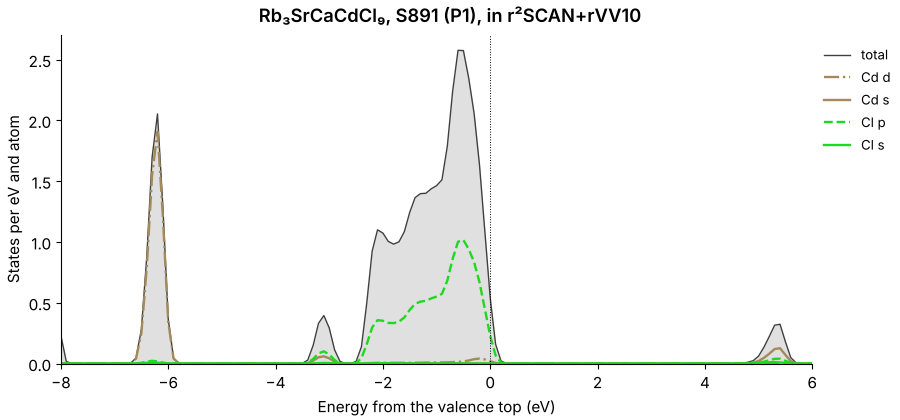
Density of states of S891, smeared by 0.1 eV. The gap on the k-mesh is 4.85 eV. The valence top has most weight on Cl p, and the conduction bottom on Cd s. No bands along a path were calculated for this cell of 60 atoms.
